# The electronic structure of Be2VBr8, state by state

The nominal charges in Be2VBr8 are Be +2, V +4 and Br -1. A search with a learned interatomic potential found its low states, of which a few were chosen to stand for the rest. The states were relaxed in DFT (VASP 6.6.1, r²SCAN+rVV10, PAW, a cutoff of 600 eV, no spin-orbit coupling and no U), keeping their symmetry. They were picked by the potential's energies, as the lowest states of the close polymorphs and of some unlike ones, so some low states are left out. The relaxations used a coarser k-mesh than the final energies and bands. Spins started parallel, so other magnetic orders weren't tried here. A structure is given by its space group, its conventional cell in Å and degrees, and one atom of each site, with its Wyckoff position and fractional coordinates. Wave vectors and meshes refer to the primitive cell that was calculated, which isn't always the one printed. An atom's neighbours are those within 1.2 times the distance of its nearest, with each distance scaled by the two atoms' covalent radii, and any within the sum of those radii.

S1, an ordered state, has 22 atoms in the cell that was calculated.
Its relaxation, from the learned potential's structure, with the volume in Å³/atom, the pressure in GPa, the largest force in eV/Å and the energy in meV/atom above the last step's:
26.192 +0.80 0.174 +1.29
26.719 +0.51 0.171 +0.81
26.726 +0.01 0.017 0.00
Relaxed:
P-1; a 6.268, b 7.582, c 13.016, α 106.5, β 97.2, γ 90.1
Be 2i 0.406 0.104 0.436
Be 2i 0.906 0.333 0.436
V 2i 0.243 0.348 0.998
Br 2i 0.140 0.216 0.124
Br 2i 0.364 0.085 0.879
Br 2i 0.964 0.438 0.612
Br 2i 0.537 0.829 0.387
Br 2i 0.386 0.561 0.893
Br 2i 0.104 0.669 0.115
Br 2i 0.437 0.700 0.628
Br 2i 0.937 0.925 0.628
Be has 4 Br at 2.19–2.20 Å; V has 6 Br at 2.30–2.69 Å.
By those neighbours, the Be polyhedra share corners and edges with one another and form sheets; the V polyhedra share edges with one another and form chains. All the bonds between cations and anions together form chains and sheets.

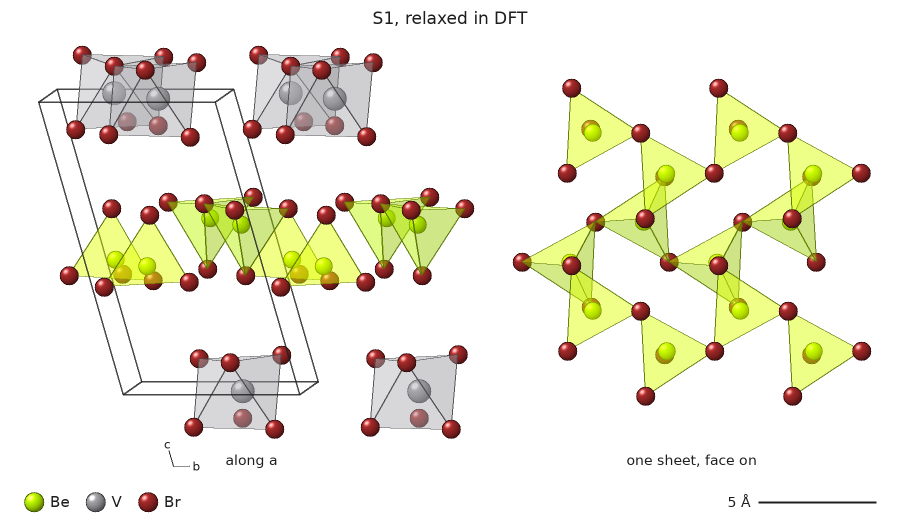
S1, relaxed in DFT, seen along a (left) and as one sheet, face on (right), with its conventional cell outlined. Polyhedra are drawn round Be and V.

Volume 26.73 Å³/atom. Energy 0.0 meV/atom above DFT's lowest, where the learned potential had 0.0 above its own lowest of these.
On the final k-mesh, 4×3×2, the largest force is 0.036 eV/Å.
The gap is 0.50 eV, and the smallest direct one 0.52 eV.
The valence top lies at k = (-0.250, 0.333, 0.500) in the calculated cell's axes in the up spin, and is 63% V d and 36% Br p. Its inverse masses along x, y and z are 0.67, 0.00 and 0.13 per electron mass.
The conduction bottom lies at X in the up spin, and is 77% V d and 22% Br p. Its inverse masses along x, y and z are 0.45, 0.19 and 0.01 per electron mass.
The net moment's size is 2.00 μB for the 22 atoms, with V 1.09 and Br -0.10 to 0.00 in the atoms' spheres.
The relaxation and the bands in r²SCAN+rVV10 took 2842 s on 16 CPU cores (Intel(R) Xeon(R) Processor).
The bands nearest the valence top, in eV from it, for the up spin:
Γ: -1.00 -0.94 -0.88 -0.77 -0.70 -0.69 -0.03 -0.02 0.54 0.61 0.77 0.79 1.99 2.34 2.56 2.79
X: -1.22 -1.14 -1.03 -0.97 -0.94 -0.73 -0.11 -0.09 0.50 0.68 0.69 0.91 1.92 2.23 2.53 2.76
Y: -1.10 -1.03 -0.97 -0.79 -0.74 -0.62 -0.09 -0.08 0.57 0.58 0.78 0.79 1.93 2.29 2.56 2.79
Z: -1.05 -1.02 -0.86 -0.86 -0.70 -0.69 -0.03 -0.01 0.53 0.61 0.79 0.79 1.99 2.34 2.56 2.79
R_2: -1.12 -1.05 -0.96 -0.91 -0.81 -0.80 -0.15 -0.13 0.57 0.67 0.78 0.79 1.94 2.17 2.63 2.70
T_2: -1.10 -1.10 -1.00 -0.88 -0.72 -0.60 -0.10 -0.09 0.55 0.58 0.78 0.80 1.93 2.29 2.57 2.79
U_2: -1.21 -1.15 -1.06 -0.99 -0.92 -0.72 -0.10 -0.10 0.50 0.67 0.69 0.93 1.92 2.22 2.53 2.77
V_2: -1.11 -1.02 -0.95 -0.93 -0.81 -0.79 -0.16 -0.12 0.56 0.68 0.79 0.79 1.93 2.17 2.63 2.71
0.5 of the way from Γ to X: -1.11 -1.00 -0.97 -0.87 -0.83 -0.69 -0.07 -0.05 0.52 0.65 0.69 0.88 1.96 2.29 2.54 2.78
0.5 of the way from Y to Γ: -1.13 -1.10 -0.92 -0.78 -0.72 -0.66 -0.11 -0.01 0.51 0.61 0.76 0.84 1.96 2.31 2.57 2.76
0.5 of the way from Γ to Z: -1.02 -0.99 -0.87 -0.82 -0.71 -0.69 -0.03 -0.02 0.54 0.61 0.78 0.79 1.99 2.34 2.56 2.79
0.5 of the way from R_2 to Γ: -1.06 -1.02 -0.92 -0.85 -0.78 -0.72 -0.15 -0.01 0.53 0.62 0.73 0.87 1.93 2.25 2.59 2.75
0.5 of the way from Γ to T_2: -1.10 -1.07 -0.94 -0.86 -0.71 -0.65 -0.11 -0.01 0.51 0.60 0.77 0.84 1.96 2.31 2.57 2.76
0.5 of the way from U_2 to Γ: -1.13 -1.05 -0.97 -0.84 -0.84 -0.69 -0.07 -0.06 0.52 0.64 0.69 0.89 1.95 2.29 2.54 2.78
0.5 of the way from Γ to V_2: -1.05 -1.02 -1.02 -0.84 -0.78 -0.69 -0.14 -0.01 0.55 0.64 0.73 0.85 1.95 2.26 2.56 2.76
The bands nearest the valence top, in eV from it, for the down spin:
Γ: -1.09 -0.98 -0.97 -0.90 -0.85 -0.77 -0.72 -0.68 1.51 1.58 1.59 1.67 2.45 2.47 2.74 3.02
X: -1.30 -1.20 -1.19 -1.14 -1.03 -0.95 -0.84 -0.72 1.45 1.51 1.66 1.77 2.48 2.52 2.76 2.90
Y: -1.17 -1.11 -1.09 -1.04 -1.00 -0.81 -0.78 -0.64 1.54 1.56 1.62 1.64 2.32 2.59 2.70 2.83
Z: -1.08 -1.08 -1.02 -0.98 -0.86 -0.76 -0.73 -0.69 1.51 1.58 1.59 1.69 2.45 2.46 2.74 3.02
R_2: -1.21 -1.17 -1.10 -1.06 -1.02 -0.92 -0.77 -0.74 1.54 1.56 1.63 1.68 2.41 2.57 2.71 2.81
T_2: -1.16 -1.15 -1.11 -1.10 -1.00 -0.88 -0.80 -0.63 1.53 1.57 1.62 1.64 2.32 2.59 2.70 2.83
U_2: -1.27 -1.25 -1.21 -1.18 -1.07 -0.93 -0.84 -0.72 1.45 1.51 1.66 1.77 2.48 2.52 2.76 2.90
V_2: -1.26 -1.18 -1.11 -1.07 -0.98 -0.96 -0.76 -0.71 1.54 1.56 1.63 1.69 2.41 2.57 2.70 2.82
0.5 of the way from Γ to X: -1.19 -1.18 -1.06 -1.01 -0.95 -0.86 -0.79 -0.68 1.46 1.54 1.63 1.73 2.47 2.49 2.75 2.96
0.5 of the way from Y to Γ: -1.19 -1.13 -1.11 -1.01 -0.97 -0.84 -0.74 -0.70 1.50 1.56 1.65 1.67 2.40 2.51 2.76 2.88
0.5 of the way from Γ to Z: -1.07 -1.02 -1.00 -0.96 -0.87 -0.77 -0.73 -0.68 1.51 1.58 1.59 1.68 2.45 2.47 2.74 3.02
0.5 of the way from R_2 to Γ: -1.26 -1.12 -1.03 -1.02 -0.93 -0.88 -0.80 -0.70 1.48 1.56 1.66 1.71 2.42 2.52 2.74 2.89
0.5 of the way from Γ to T_2: -1.18 -1.13 -1.10 -1.03 -0.95 -0.91 -0.76 -0.69 1.51 1.55 1.65 1.67 2.40 2.51 2.76 2.88
0.5 of the way from U_2 to Γ: -1.20 -1.14 -1.07 -1.05 -0.94 -0.84 -0.81 -0.69 1.46 1.54 1.63 1.74 2.47 2.49 2.75 2.96
0.5 of the way from Γ to V_2: -1.28 -1.15 -1.08 -1.03 -1.00 -0.88 -0.76 -0.69 1.48 1.60 1.62 1.70 2.40 2.51 2.79 2.87
The density of states per eV and atom, smeared by 0.1 eV, against the energy in eV from the valence top. An orbital's share counts only what lies in the atoms' spheres. Energies with no states are left out. Columns: total, Be s, Be p, V d, Br p, Br d, up, down.
-5.6: 0.01 0.00 0.00 0.00 0.00 0.00 0.01 0.01
-5.4: 0.12 0.02 0.00 0.00 0.05 0.00 0.06 0.06
-5.2: 0.38 0.06 0.01 0.00 0.16 0.00 0.19 0.19
-5.0: 0.49 0.06 0.01 0.00 0.21 0.00 0.25 0.24
-4.8: 0.55 0.05 0.01 0.00 0.23 0.00 0.30 0.25
-4.6: 0.52 0.02 0.01 0.01 0.23 0.00 0.27 0.25
-4.4: 0.49 0.01 0.01 0.01 0.22 0.00 0.24 0.25
-4.2: 0.66 0.01 0.03 0.01 0.30 0.00 0.33 0.33
-4.0: 0.73 0.00 0.03 0.03 0.34 0.00 0.39 0.34
-3.8: 0.99 0.00 0.02 0.06 0.46 0.00 0.54 0.45
-3.6: 1.12 0.01 0.03 0.07 0.53 0.00 0.56 0.56
-3.4: 1.24 0.01 0.04 0.07 0.60 0.01 0.60 0.65
-3.2: 0.93 0.00 0.03 0.06 0.46 0.00 0.46 0.47
-3.0: 0.93 0.00 0.03 0.07 0.46 0.00 0.45 0.48
-2.8: 0.92 0.00 0.02 0.07 0.46 0.00 0.46 0.46
-2.6: 0.93 0.00 0.03 0.05 0.49 0.00 0.47 0.46
-2.4: 1.17 0.00 0.04 0.05 0.63 0.00 0.58 0.59
-2.2: 1.21 0.00 0.03 0.05 0.66 0.00 0.62 0.59
-2.0: 0.99 0.00 0.02 0.04 0.56 0.00 0.49 0.50
-1.8: 1.15 0.00 0.02 0.05 0.66 0.00 0.61 0.54
-1.6: 1.18 0.00 0.01 0.03 0.70 0.00 0.53 0.65
-1.4: 1.16 0.00 0.01 0.03 0.72 0.00 0.57 0.59
-1.2: 1.39 0.00 0.01 0.03 0.88 0.00 0.69 0.70
-1.0: 1.30 0.00 0.01 0.02 0.84 0.00 0.63 0.67
-0.8: 0.92 0.00 0.00 0.02 0.60 0.00 0.46 0.46
-0.6: 0.31 0.00 0.00 0.01 0.21 0.00 0.15 0.16
-0.4: 0.01 0.00 0.00 0.00 0.01 0.00 0.01 0.00
-0.2: 0.19 0.00 0.00 0.10 0.05 0.00 0.19 0.00
0.0: 0.24 0.00 0.00 0.13 0.06 0.00 0.24 0.00
0.2: 0.02 0.00 0.00 0.01 0.00 0.00 0.02 0.00
0.4: 0.09 0.00 0.00 0.05 0.02 0.00 0.09 0.00
0.6: 0.40 0.00 0.00 0.24 0.08 0.00 0.40 0.00
0.8: 0.35 0.00 0.00 0.22 0.07 0.00 0.35 0.00
1.0: 0.07 0.00 0.00 0.04 0.01 0.00 0.07 0.00
1.4: 0.18 0.00 0.00 0.12 0.02 0.00 0.00 0.18
1.6: 0.55 0.00 0.00 0.38 0.06 0.01 0.00 0.55
1.8: 0.24 0.00 0.00 0.16 0.04 0.00 0.07 0.17
2.0: 0.17 0.00 0.00 0.09 0.04 0.00 0.16 0.00
2.2: 0.18 0.00 0.00 0.10 0.04 0.00 0.15 0.03
2.4: 0.36 0.00 0.00 0.23 0.05 0.01 0.11 0.25
2.6: 0.46 0.00 0.00 0.30 0.07 0.01 0.22 0.24
2.8: 0.48 0.00 0.00 0.30 0.08 0.01 0.18 0.30
3.0: 0.39 0.00 0.00 0.24 0.07 0.01 0.01 0.38
3.2: 0.17 0.00 0.00 0.10 0.03 0.00 0.00 0.17
5.2: 0.06 0.00 0.01 0.00 0.00 0.01 0.03 0.03
5.4: 0.09 0.00 0.01 0.00 0.00 0.01 0.05 0.05
5.6: 0.16 0.01 0.02 0.00 0.01 0.01 0.08 0.08
5.8: 0.35 0.01 0.05 0.00 0.02 0.03 0.17 0.17
6.0: 0.22 0.01 0.02 0.00 0.02 0.02 0.11 0.11
6.2: 0.48 0.05 0.05 0.00 0.04 0.04 0.24 0.24
6.4: 0.62 0.06 0.07 0.00 0.06 0.06 0.31 0.31
6.6: 0.77 0.08 0.09 0.00 0.07 0.08 0.38 0.38
6.8: 0.67 0.06 0.07 0.00 0.07 0.07 0.34 0.33
7.0: 0.50 0.03 0.07 0.00 0.05 0.05 0.26 0.24
7.2: 0.59 0.03 0.07 0.00 0.06 0.06 0.31 0.28
7.4: 0.57 0.03 0.06 0.00 0.05 0.06 0.29 0.28
7.6: 0.61 0.02 0.07 0.00 0.05 0.07 0.33 0.29

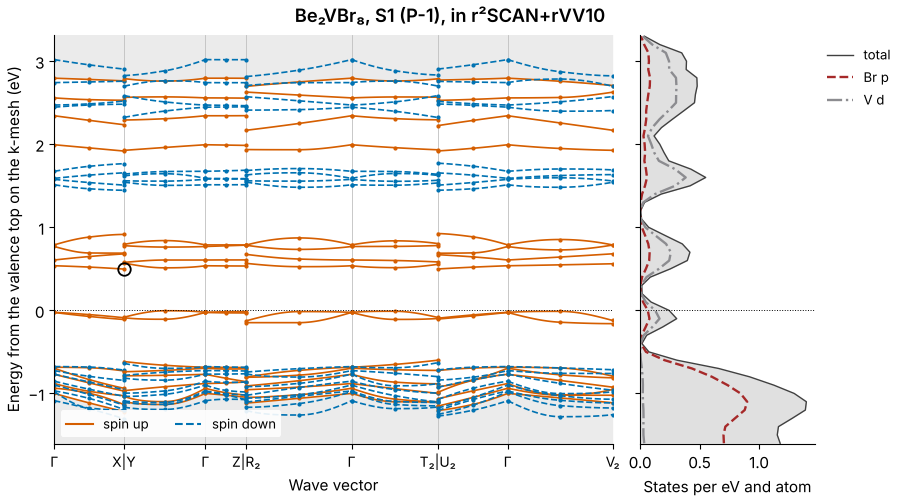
Bands and density of states of S1, in its cell of 22 atoms. The gap is 0.50 eV and indirect. The valence top lies at k = (-0.25, 0.33, 0.50) in the calculated cell's axes with most weight on V d, and the conduction bottom at X with most on V d. Dots are calculated levels and lines join them in order of energy; only 16 bands round the valence top were kept for each spin, and any others lie in the grey areas. A ring marks the conduction bottom.

S154, an ordered state, has 22 atoms in the cell that was calculated.
Relaxed:
P1; a 5.529, b 5.532, c 21.980, α 82.8, β 82.8, γ 90.0
Be 0.491 0.744 0.743
Be 0.239 0.492 0.248
Be 0.739 0.492 0.248
Be 0.491 0.244 0.744
V 0.364 0.619 0.996
V 0.114 0.868 0.496
Br 0.016 0.738 0.193
Br 0.682 0.967 0.799
Br 0.461 0.681 0.304
Br 0.736 0.522 0.688
Br 0.317 0.599 0.558
Br 0.156 0.883 0.934
Br 0.567 0.827 0.058
Br 0.100 0.348 0.058
Br 0.635 0.416 0.934
Br 0.850 0.075 0.558
Br 0.383 0.133 0.433
Br 0.908 0.666 0.433
Br 0.516 0.301 0.193
Br 0.302 0.023 0.688
Br 0.960 0.247 0.304
Br 0.245 0.467 0.799
Be has 4 Br at 2.19 Å; V has 4 Br at 2.28 Å.
By those neighbours, the Be polyhedra share edges with one another and form chains; no two V share an anion. All the bonds between cations and anions together form isolated groups and chains.
Volume 30.07 Å³/atom. Energy +6.6 meV/atom above DFT's lowest, where the learned potential had +7.4 above its own lowest of these.
On the final k-mesh, 6×6×2, the largest force is 0.016 eV/Å.
It is a metal, with 0.177 states per eV and atom at the Fermi level (0.177 up and 0.000 down), whose weight in the atoms' spheres is 72% V d and 27% Br p.
The net moment's size is 2.00 μB for the 22 atoms, with V 0.98 to 0.99 in the atoms' spheres.
The relaxation and the bands in r²SCAN+rVV10 took 7661 s on 16 CPU cores (Intel(R) Xeon(R) Processor).

S2, an ordered state, has 44 atoms in the cell that was calculated.
Its relaxation, from the learned potential's structure, with the volume in Å³/atom, the pressure in GPa, the largest force in eV/Å and the energy in meV/atom above the last step's:
26.237 +0.81 0.172 +1.27
26.765 +0.50 0.170 +0.78
26.756 +0.01 0.018 0.00
Relaxed:
P-1; a 6.262, b 7.576, c 24.823, α 89.9, β 88.6, γ 89.9
Be 2i 0.226 0.892 0.783
Be 2i 0.726 0.121 0.783
Be 2i 0.077 0.621 0.719
Be 2i 0.578 0.392 0.718
V 2i 0.258 0.849 0.499
V 2i 0.743 0.651 0.999
Br 2i 0.399 0.155 0.938
Br 2i 0.888 0.355 0.561
Br 2i 0.386 0.655 0.562
Br 2i 0.725 0.140 0.695
Br 2i 0.080 0.639 0.807
Br 2i 0.223 0.873 0.695
Br 2i 0.902 0.856 0.940
Br 2i 0.580 0.373 0.806
Br 2i 0.092 0.115 0.447
Br 2i 0.431 0.613 0.943
Br 2i 0.919 0.387 0.947
Br 2i 0.254 0.394 0.686
Br 2i 0.753 0.621 0.687
Br 2i 0.049 0.119 0.815
Br 2i 0.549 0.893 0.815
Br 2i 0.420 0.112 0.558
Be has 4 Br at 2.19–2.20 Å; V has 6 Br at 2.30–2.69 Å.
By those neighbours, the Be polyhedra share corners and edges with one another and form sheets; the V polyhedra share edges with one another and form chains. All the bonds between cations and anions together form chains and sheets.

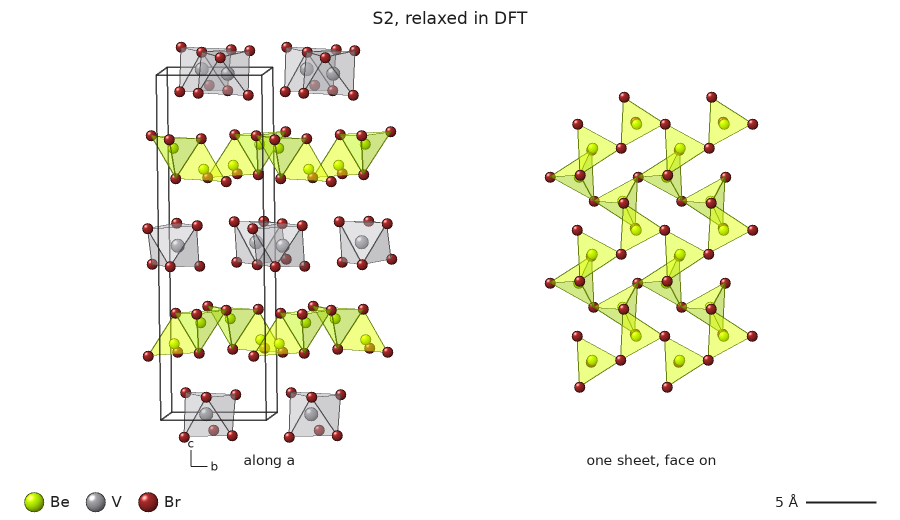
S2, relaxed in DFT, seen along a (left) and as one sheet, face on (right), with its conventional cell outlined. Polyhedra are drawn round Be and V.

Volume 26.76 Å³/atom. Energy +0.4 meV/atom above DFT's lowest, where the learned potential had +0.3 above its own lowest of these.
On the final k-mesh, 4×3×1, the largest force is 0.027 eV/Å.
The gap is 0.49 eV, and the smallest direct one 0.50 eV.
The valence top lies at k = (0.250, 0.000, 0.000) in the calculated cell's axes in the up spin, and is 67% V d and 33% Br p. Its inverse masses along x, y and z are 0.24, 0.08 and 0.02 per electron mass.
The conduction bottom lies at k = (0.000, 0.333, 0.000) in the calculated cell's axes in the up spin, and is 77% V d and 22% Br p. Its inverse masses along x, y and z are 0.33, 0.07 and -0.01 per electron mass.
The net moment's size is 4.00 μB for the 44 atoms, with V 1.09 and Br -0.11 to 0.00 in the atoms' spheres.
The relaxation and the bands in r²SCAN+rVV10 took 7653 s on 16 CPU cores (AMD EPYC).
The density of states per eV and atom, smeared by 0.1 eV, against the energy in eV from the valence top. An orbital's share counts only what lies in the atoms' spheres. Energies with no states are left out. Columns: total, Be s, Be p, V d, Br p, Br d, up, down.
-5.6: 0.01 0.00 0.00 0.00 0.00 0.00 0.00 0.00
-5.4: 0.11 0.02 0.00 0.00 0.05 0.00 0.06 0.06
-5.2: 0.37 0.06 0.01 0.00 0.16 0.00 0.19 0.19
-5.0: 0.50 0.06 0.01 0.00 0.21 0.00 0.26 0.25
-4.8: 0.56 0.05 0.01 0.00 0.24 0.00 0.30 0.26
-4.6: 0.53 0.02 0.01 0.01 0.23 0.00 0.27 0.26
-4.4: 0.49 0.01 0.01 0.01 0.22 0.00 0.24 0.25
-4.2: 0.64 0.01 0.03 0.01 0.29 0.00 0.32 0.32
-4.0: 0.74 0.00 0.03 0.03 0.34 0.00 0.39 0.35
-3.8: 1.03 0.00 0.02 0.07 0.48 0.00 0.56 0.47
-3.6: 1.15 0.01 0.03 0.07 0.54 0.00 0.56 0.58
-3.4: 1.21 0.01 0.04 0.07 0.58 0.01 0.58 0.62
-3.2: 0.94 0.00 0.03 0.06 0.46 0.00 0.46 0.48
-3.0: 0.91 0.00 0.03 0.07 0.45 0.00 0.45 0.46
-2.8: 0.92 0.00 0.03 0.07 0.47 0.00 0.46 0.46
-2.6: 0.93 0.00 0.03 0.05 0.48 0.00 0.46 0.46
-2.4: 1.15 0.00 0.03 0.05 0.62 0.00 0.58 0.57
-2.2: 1.21 0.00 0.03 0.05 0.67 0.00 0.61 0.59
-2.0: 1.03 0.00 0.02 0.04 0.59 0.00 0.51 0.52
-1.8: 1.18 0.00 0.02 0.05 0.69 0.00 0.62 0.56
-1.6: 1.16 0.00 0.01 0.03 0.69 0.00 0.52 0.63
-1.4: 1.13 0.00 0.01 0.03 0.70 0.00 0.56 0.58
-1.2: 1.40 0.00 0.01 0.03 0.88 0.00 0.69 0.71
-1.0: 1.28 0.00 0.01 0.02 0.83 0.00 0.63 0.66
-0.8: 0.92 0.00 0.00 0.02 0.60 0.00 0.47 0.45
-0.6: 0.31 0.00 0.00 0.01 0.20 0.00 0.15 0.16
-0.4: 0.02 0.00 0.00 0.01 0.01 0.00 0.01 0.00
-0.2: 0.21 0.00 0.00 0.11 0.05 0.00 0.21 0.00
0.0: 0.22 0.00 0.00 0.12 0.06 0.00 0.22 0.00
0.2: 0.01 0.00 0.00 0.01 0.00 0.00 0.01 0.00
0.4: 0.10 0.00 0.00 0.06 0.02 0.00 0.10 0.00
0.6: 0.40 0.00 0.00 0.25 0.08 0.00 0.40 0.00
0.8: 0.34 0.00 0.00 0.21 0.07 0.00 0.34 0.00
1.0: 0.06 0.00 0.00 0.04 0.01 0.00 0.06 0.00
1.2: 0.01 0.00 0.00 0.00 0.00 0.00 0.00 0.00
1.4: 0.20 0.00 0.00 0.14 0.02 0.00 0.00 0.20
1.6: 0.55 0.00 0.00 0.38 0.06 0.01 0.00 0.55
1.8: 0.23 0.00 0.00 0.15 0.03 0.00 0.07 0.15
2.0: 0.16 0.00 0.00 0.09 0.04 0.00 0.16 0.00
2.2: 0.19 0.00 0.00 0.11 0.04 0.00 0.16 0.03
2.4: 0.37 0.00 0.00 0.24 0.05 0.01 0.11 0.26
2.6: 0.46 0.00 0.00 0.30 0.07 0.01 0.23 0.23
2.8: 0.48 0.00 0.00 0.30 0.08 0.01 0.17 0.30
3.0: 0.39 0.00 0.00 0.25 0.07 0.01 0.01 0.38
3.2: 0.15 0.00 0.00 0.09 0.03 0.00 0.00 0.15
5.2: 0.06 0.00 0.01 0.00 0.00 0.01 0.03 0.03
5.4: 0.09 0.00 0.01 0.00 0.00 0.01 0.05 0.05
5.6: 0.16 0.01 0.02 0.00 0.01 0.01 0.08 0.08
5.8: 0.35 0.01 0.05 0.00 0.02 0.03 0.17 0.17
6.0: 0.23 0.01 0.03 0.00 0.02 0.02 0.12 0.11
6.2: 0.46 0.04 0.05 0.00 0.04 0.04 0.23 0.23
6.4: 0.63 0.06 0.07 0.00 0.06 0.06 0.32 0.31
6.6: 0.80 0.08 0.09 0.00 0.07 0.08 0.40 0.40
6.8: 0.63 0.05 0.07 0.00 0.06 0.06 0.32 0.32
7.0: 0.48 0.03 0.06 0.00 0.05 0.05 0.25 0.23
7.2: 0.64 0.04 0.07 0.00 0.06 0.07 0.34 0.30
7.4: 0.58 0.03 0.06 0.00 0.05 0.06 0.29 0.28
7.6: 0.61 0.02 0.07 0.00 0.05 0.07 0.32 0.28

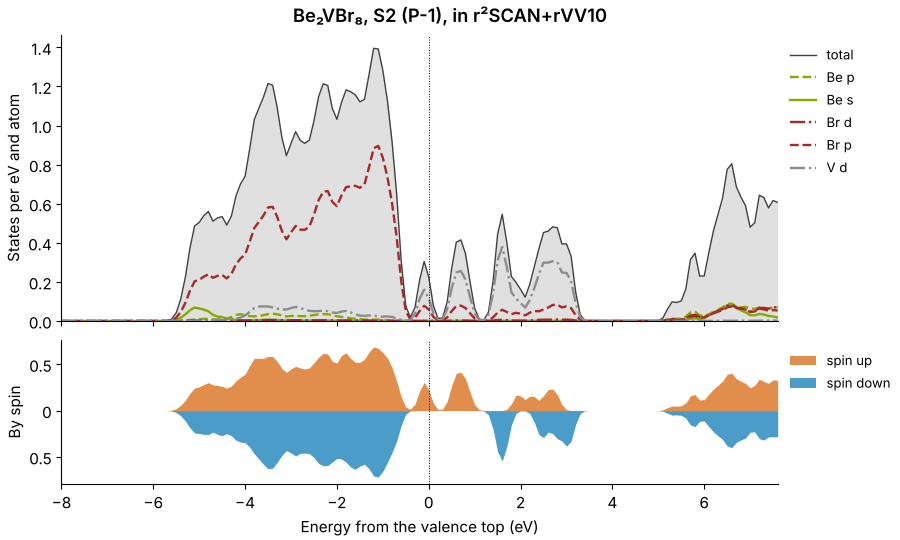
Density of states of S2, smeared by 0.1 eV. The gap on the k-mesh is 0.49 eV. The valence top has most weight on V d, and the conduction bottom on V d. No bands along a path were calculated for this cell of 44 atoms.

S3, an ordered state, has 44 atoms in the cell that was calculated.
Its relaxation, from the learned potential's structure, with the volume in Å³/atom, the pressure in GPa, the largest force in eV/Å and the energy in meV/atom above the last step's:
26.240 +0.80 0.173 +1.27
26.768 +0.50 0.170 +0.78
26.774 +0.01 0.019 0.00
Relaxed:
P1; a 6.265, b 7.568, c 25.070, α 94.5, β 96.1, γ 90.2
Be 0.996 0.088 0.217
Be 0.497 0.317 0.218
Be 0.179 0.834 0.282
Be 0.678 0.605 0.282
Be 0.039 0.443 0.720
Be 0.538 0.671 0.719
Be 0.223 0.190 0.783
Be 0.722 0.960 0.783
V 0.115 0.115 0.502
V 0.367 0.791 0.001
V 0.852 0.488 0.000
V 0.628 0.417 0.499
Br 0.743 0.311 0.062
Br 0.451 0.603 0.438
Br 0.953 0.905 0.439
Br 0.544 0.359 0.305
Br 0.130 0.830 0.194
Br 0.045 0.093 0.306
Br 0.240 0.012 0.061
Br 0.630 0.564 0.194
Br 0.307 0.396 0.553
Br 0.708 0.768 0.058
Br 0.436 0.136 0.448
Br 0.219 0.540 0.054
Br 0.019 0.615 0.314
Br 0.520 0.842 0.314
Br 0.156 0.307 0.185
Br 0.656 0.081 0.186
Br 0.289 0.928 0.563
Br 0.475 0.968 0.939
Br 0.978 0.267 0.940
Br 0.588 0.715 0.807
Br 0.173 0.185 0.695
Br 0.089 0.448 0.808
Br 0.788 0.631 0.561
Br 0.674 0.916 0.695
Br 0.000 0.739 0.947
Br 0.921 0.362 0.442
Br 0.510 0.511 0.943
Br 0.821 0.171 0.558
Br 0.062 0.970 0.815
Br 0.563 0.196 0.815
Br 0.198 0.661 0.687
Br 0.697 0.434 0.689
Be has 4 Br at 2.18–2.20 Å; V has 6 Br at 2.30–2.69 Å.
By those neighbours, the Be polyhedra share corners and edges with one another and form sheets; the V polyhedra share edges with one another and form chains. All the bonds between cations and anions together form chains and sheets.

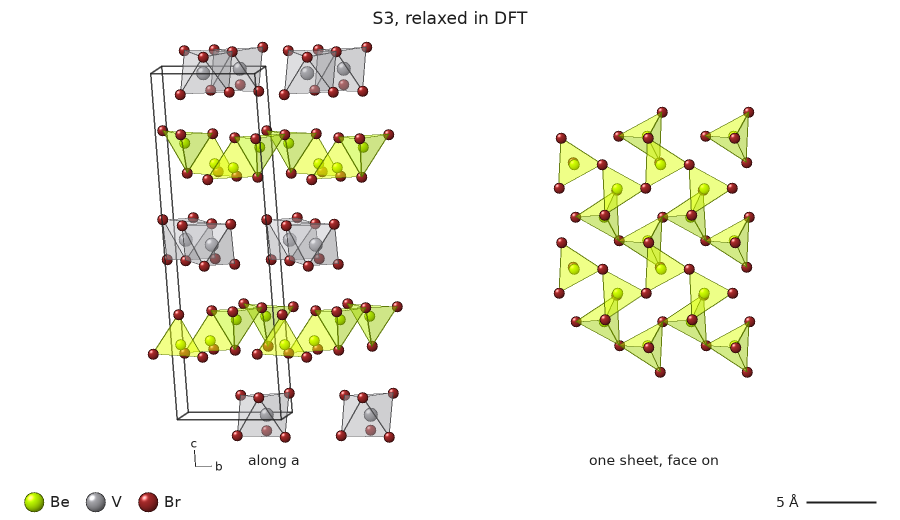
S3, relaxed in DFT, seen along a (left) and as one sheet, face on (right), with its conventional cell outlined. Polyhedra are drawn round Be and V.

Volume 26.77 Å³/atom. Energy +0.6 meV/atom above DFT's lowest, where the learned potential had +0.5 above its own lowest of these.
On the final k-mesh, 4×3×1, the largest force is 0.033 eV/Å.
The gap is 0.49 eV, and the smallest direct one 0.50 eV.
The valence top lies at k = (-0.250, 0.333, 0.000) in the calculated cell's axes in the up spin, and is 63% V d and 36% Br p. Its inverse masses along x, y and z are 0.60, -0.02 and 0.01 per electron mass.
The conduction bottom lies at k = (0.000, 0.333, 0.000) in the calculated cell's axes in the up spin, and is 77% V d and 22% Br p. Its inverse masses along x, y and z are 0.31, 0.07 and 0.00 per electron mass.
The net moment's size is 4.00 μB for the 44 atoms, with V 1.09 and Br -0.11 to 0.00 in the atoms' spheres.
The relaxation and the bands in r²SCAN+rVV10 took 7540 s on 16 CPU cores (AMD EPYC).
The density of states per eV and atom, smeared by 0.1 eV, against the energy in eV from the valence top. An orbital's share counts only what lies in the atoms' spheres. Energies with no states are left out. Columns: total, Be s, Be p, V d, Br p, Br d, up, down.
-5.6: 0.01 0.00 0.00 0.00 0.00 0.00 0.00 0.00
-5.4: 0.11 0.02 0.00 0.00 0.05 0.00 0.06 0.06
-5.2: 0.37 0.06 0.01 0.00 0.16 0.00 0.19 0.19
-5.0: 0.50 0.06 0.01 0.00 0.21 0.00 0.26 0.25
-4.8: 0.56 0.05 0.01 0.00 0.24 0.00 0.30 0.26
-4.6: 0.53 0.02 0.01 0.01 0.23 0.00 0.27 0.26
-4.4: 0.49 0.01 0.01 0.01 0.22 0.00 0.24 0.25
-4.2: 0.64 0.01 0.03 0.01 0.29 0.00 0.32 0.32
-4.0: 0.75 0.00 0.03 0.03 0.35 0.00 0.40 0.35
-3.8: 1.01 0.00 0.02 0.07 0.47 0.00 0.55 0.46
-3.6: 1.13 0.01 0.03 0.07 0.53 0.00 0.56 0.57
-3.4: 1.20 0.01 0.04 0.07 0.58 0.01 0.57 0.62
-3.2: 0.94 0.00 0.03 0.06 0.46 0.00 0.46 0.48
-3.0: 0.92 0.00 0.03 0.07 0.46 0.00 0.45 0.47
-2.8: 0.93 0.00 0.03 0.07 0.47 0.00 0.46 0.47
-2.6: 0.94 0.00 0.03 0.05 0.49 0.00 0.47 0.47
-2.4: 1.15 0.00 0.03 0.05 0.62 0.00 0.58 0.57
-2.2: 1.18 0.00 0.03 0.05 0.65 0.00 0.60 0.58
-2.0: 1.05 0.00 0.02 0.04 0.60 0.00 0.52 0.53
-1.8: 1.19 0.00 0.02 0.05 0.69 0.00 0.63 0.56
-1.6: 1.15 0.00 0.01 0.03 0.69 0.00 0.51 0.64
-1.4: 1.12 0.00 0.01 0.03 0.69 0.00 0.55 0.57
-1.2: 1.38 0.00 0.01 0.03 0.88 0.00 0.69 0.70
-1.0: 1.30 0.00 0.01 0.02 0.85 0.00 0.63 0.67
-0.8: 0.93 0.00 0.00 0.02 0.61 0.00 0.47 0.46
-0.6: 0.31 0.00 0.00 0.01 0.21 0.00 0.15 0.16
-0.4: 0.02 0.00 0.00 0.01 0.01 0.00 0.02 0.00
-0.2: 0.21 0.00 0.00 0.11 0.05 0.00 0.21 0.00
0.0: 0.22 0.00 0.00 0.11 0.06 0.00 0.22 0.00
0.2: 0.01 0.00 0.00 0.01 0.00 0.00 0.01 0.00
0.4: 0.09 0.00 0.00 0.06 0.02 0.00 0.09 0.00
0.6: 0.40 0.00 0.00 0.25 0.08 0.00 0.40 0.00
0.8: 0.35 0.00 0.00 0.21 0.07 0.00 0.35 0.00
1.0: 0.07 0.00 0.00 0.04 0.01 0.00 0.07 0.00
1.4: 0.20 0.00 0.00 0.14 0.02 0.00 0.00 0.20
1.6: 0.54 0.00 0.00 0.38 0.06 0.01 0.00 0.54
1.8: 0.23 0.00 0.00 0.15 0.04 0.00 0.07 0.16
2.0: 0.16 0.00 0.00 0.09 0.04 0.00 0.16 0.00
2.2: 0.18 0.00 0.00 0.11 0.04 0.00 0.15 0.03
2.4: 0.37 0.00 0.00 0.24 0.05 0.01 0.11 0.26
2.6: 0.46 0.00 0.00 0.30 0.07 0.01 0.23 0.23
2.8: 0.48 0.00 0.00 0.30 0.08 0.01 0.17 0.31
3.0: 0.39 0.00 0.00 0.24 0.07 0.01 0.01 0.38
3.2: 0.15 0.00 0.00 0.09 0.03 0.00 0.00 0.15
5.2: 0.06 0.00 0.01 0.00 0.00 0.01 0.03 0.03
5.4: 0.09 0.00 0.01 0.00 0.00 0.01 0.05 0.05
5.6: 0.17 0.01 0.02 0.00 0.01 0.01 0.09 0.08
5.8: 0.34 0.01 0.05 0.00 0.02 0.03 0.17 0.17
6.0: 0.23 0.01 0.03 0.00 0.02 0.02 0.12 0.11
6.2: 0.46 0.05 0.05 0.00 0.04 0.04 0.23 0.23
6.4: 0.63 0.06 0.07 0.00 0.06 0.06 0.32 0.31
6.6: 0.80 0.08 0.09 0.00 0.07 0.08 0.40 0.40
6.8: 0.64 0.05 0.07 0.00 0.06 0.06 0.32 0.32
7.0: 0.48 0.03 0.07 0.00 0.05 0.05 0.25 0.24
7.2: 0.62 0.04 0.07 0.00 0.06 0.06 0.33 0.30
7.4: 0.59 0.03 0.06 0.00 0.05 0.06 0.31 0.28
7.6: 0.62 0.02 0.07 0.00 0.05 0.07 0.33 0.29

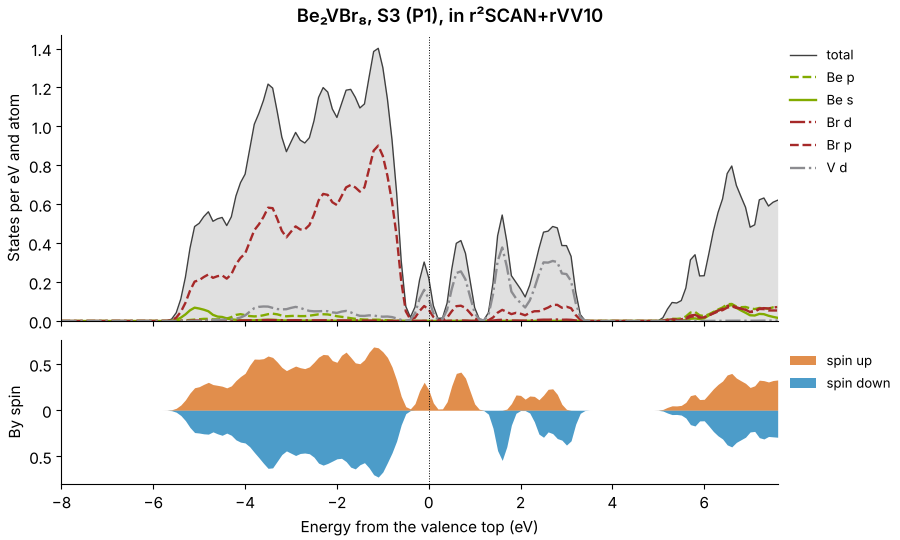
Density of states of S3, smeared by 0.1 eV. The gap on the k-mesh is 0.49 eV. The valence top has most weight on V d, and the conduction bottom on V d. No bands along a path were calculated for this cell of 44 atoms.

S38, an ordered state, has 22 atoms in the cell that was calculated.
Relaxed:
P-1; a 7.643, b 9.510, c 9.511, α 93.6, β 101.0, γ 101.0
Be 2i 0.160 0.552 0.099
Be 2i 0.160 0.100 0.552
V 2i 0.500 0.368 0.632
Br 2i 0.250 0.753 0.238
Br 2i 0.486 0.086 0.085
Br 2i 0.250 0.238 0.753
Br 2i 0.278 0.512 0.512
Br 2i 0.609 0.846 0.557
Br 2i 0.094 0.872 0.585
Br 2i 0.094 0.585 0.871
Br 2i 0.610 0.557 0.846
Be has 4 Br at 2.16–2.21 Å; V has 6 Br at 2.53–2.57 Å; Br–Br contacts of 2.29 Å.
By those neighbours, the Be polyhedra share edges with one another and form isolated groups; the V polyhedra share edges with one another and form isolated groups. All the bonds between cations and anions together form isolated groups and sheets.
Volume 30.11 Å³/atom. Energy +29.6 meV/atom above DFT's lowest, where the learned potential had +2.0 above its own lowest of these.
On the final k-mesh, 3×3×3, the largest force is 0.025 eV/Å.
The gap is 0.73 eV, and the smallest direct one 0.80 eV.
The valence top lies at R_2 in the up spin, and is 70% V d and 29% Br p. Its inverse masses along x, y and z are 0.43, 0.12 and 0.14 per electron mass.
The conduction bottom lies at Γ in the up spin, and is 90% V d and 8% Br p. Its inverse masses along x, y and z are 0.00, 0.15 and 0.17 per electron mass.
The net moment's size is 4.00 μB for the 22 atoms, with V 1.75 in the atoms' spheres.
The relaxation and the bands in r²SCAN+rVV10 took 3983 s on 16 CPU cores (Intel(R) Xeon(R) Processor @ 2.80GHz).

S4, an ordered state, has 22 atoms in the cell that was calculated.
Its relaxation, from the learned potential's structure, with the volume in Å³/atom, the pressure in GPa, the largest force in eV/Å and the energy in meV/atom above the last step's:
26.271 +0.81 0.168 +1.34
26.800 +0.51 0.166 +0.76
26.855 +0.02 0.018 0.00
Relaxed:
P1; a 6.260, b 7.570, c 13.183, α 106.0, β 99.8, γ 90.2
Be 0.447 0.896 0.565
Be 0.946 0.667 0.565
Be 0.555 0.105 0.436
Be 0.056 0.334 0.436
V 0.744 0.348 0.998
V 0.260 0.653 0.003
Br 0.851 0.087 0.879
Br 0.152 0.914 0.122
Br 0.654 0.215 0.123
Br 0.393 0.830 0.390
Br 0.108 0.437 0.612
Br 0.894 0.564 0.390
Br 0.350 0.785 0.878
Br 0.609 0.171 0.611
Br 0.618 0.668 0.115
Br 0.876 0.565 0.896
Br 0.127 0.436 0.106
Br 0.386 0.333 0.886
Br 0.859 0.075 0.372
Br 0.360 0.303 0.372
Br 0.143 0.926 0.629
Br 0.642 0.698 0.629
Be has 4 Br at 2.19–2.20 Å; V has 6 Br at 2.30–2.69 Å.
By those neighbours, the Be polyhedra share corners and edges with one another and form sheets; the V polyhedra share edges with one another and form chains. All the bonds between cations and anions together form chains and sheets.

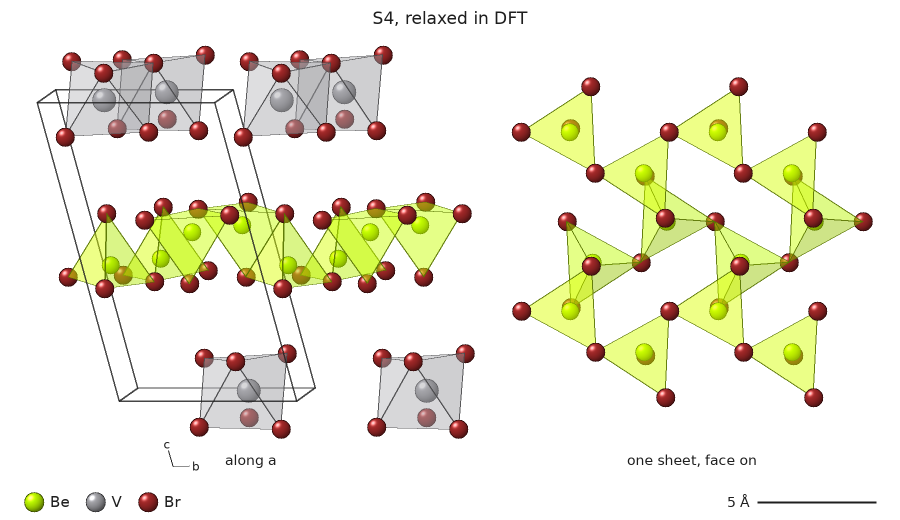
S4, relaxed in DFT, seen along a (left) and as one sheet, face on (right), with its conventional cell outlined. Polyhedra are drawn round Be and V.

Volume 26.86 Å³/atom. Energy +0.9 meV/atom above DFT's lowest, where the learned potential had +0.6 above its own lowest of these.
On the final k-mesh, 4×3×2, the largest force is 0.036 eV/Å.
The gap is 0.51 eV, and the smallest direct one 0.53 eV.
The valence top lies at 0.5 of the way from Γ to V_2 in the up spin, and is 62% V d and 36% Br p. Its inverse masses along x, y and z are 0.59, 0.02 and 0.02 per electron mass.
The conduction bottom lies at X in the up spin, and is 77% V d and 22% Br p. Its inverse masses along x, y and z are 0.45, 0.20 and 0.04 per electron mass.
The net moment's size is 2.00 μB for the 22 atoms, with V 1.09 and Br -0.10 to 0.00 in the atoms' spheres.
The relaxation and the bands in r²SCAN+rVV10 took 4111 s on 16 CPU cores (Intel(R) Xeon(R) Processor).
The bands nearest the valence top, in eV from it, for the up spin:
Γ: -0.96 -0.93 -0.83 -0.76 -0.70 -0.67 -0.03 -0.01 0.55 0.61 0.78 0.80 2.01 2.35 2.57 2.80
X: -1.19 -1.08 -1.08 -0.95 -0.93 -0.74 -0.11 -0.08 0.51 0.68 0.70 0.92 1.91 2.24 2.54 2.77
Y: -1.10 -1.04 -0.96 -0.85 -0.68 -0.56 -0.11 -0.09 0.58 0.60 0.79 0.81 1.97 2.30 2.59 2.79
Z: -1.00 -0.99 -0.86 -0.83 -0.70 -0.66 -0.02 -0.01 0.55 0.61 0.80 0.81 2.00 2.36 2.57 2.80
R_2: -1.09 -1.03 -0.95 -0.92 -0.79 -0.75 -0.17 -0.12 0.58 0.69 0.80 0.81 1.95 2.16 2.66 2.70
T_2: -1.06 -1.05 -0.97 -0.84 -0.71 -0.58 -0.10 -0.09 0.58 0.59 0.80 0.82 1.95 2.30 2.59 2.79
U_2: -1.19 -1.12 -1.07 -0.96 -0.89 -0.74 -0.11 -0.08 0.51 0.68 0.70 0.93 1.91 2.24 2.53 2.78
V_2: -1.11 -0.99 -0.95 -0.93 -0.80 -0.78 -0.16 -0.14 0.58 0.69 0.80 0.81 1.96 2.15 2.65 2.70
0.5 of the way from Γ to X: -1.10 -0.99 -0.94 -0.86 -0.84 -0.69 -0.07 -0.04 0.53 0.65 0.70 0.89 1.96 2.30 2.55 2.79
0.5 of the way from Y to Γ: -1.08 -1.06 -0.91 -0.81 -0.71 -0.63 -0.10 -0.01 0.53 0.61 0.78 0.86 1.99 2.32 2.59 2.76
0.5 of the way from Γ to Z: -1.00 -0.96 -0.83 -0.81 -0.70 -0.67 -0.03 -0.01 0.55 0.61 0.79 0.80 2.00 2.35 2.57 2.80
0.5 of the way from R_2 to Γ: -1.05 -0.98 -0.86 -0.84 -0.76 -0.72 -0.14 -0.02 0.54 0.63 0.75 0.88 1.95 2.26 2.61 2.76
0.5 of the way from Γ to T_2: -1.08 -1.05 -0.89 -0.81 -0.70 -0.63 -0.11 -0.01 0.53 0.61 0.78 0.86 1.99 2.32 2.59 2.77
0.5 of the way from U_2 to Γ: -1.14 -1.02 -0.92 -0.84 -0.82 -0.69 -0.07 -0.04 0.53 0.65 0.70 0.89 1.96 2.30 2.55 2.78
0.5 of the way from Γ to V_2: -1.04 -1.00 -0.90 -0.85 -0.77 -0.72 -0.15 0.00 0.56 0.64 0.75 0.87 1.97 2.26 2.58 2.77
The bands nearest the valence top, in eV from it, for the down spin:
Γ: -1.08 -0.96 -0.95 -0.90 -0.82 -0.75 -0.71 -0.65 1.52 1.57 1.59 1.69 2.45 2.47 2.77 3.03
X: -1.21 -1.20 -1.17 -1.11 -1.08 -0.94 -0.82 -0.73 1.46 1.51 1.66 1.77 2.49 2.53 2.77 2.89
Y: -1.14 -1.13 -1.10 -1.05 -0.96 -0.86 -0.75 -0.59 1.54 1.57 1.63 1.65 2.33 2.60 2.73 2.86
Z: -1.08 -1.08 -0.98 -0.95 -0.82 -0.75 -0.70 -0.66 1.52 1.58 1.60 1.70 2.45 2.47 2.76 3.03
R_2: -1.19 -1.18 -1.08 -1.08 -0.98 -0.97 -0.71 -0.69 1.55 1.57 1.65 1.69 2.41 2.59 2.72 2.83
T_2: -1.15 -1.09 -1.07 -1.05 -0.99 -0.83 -0.78 -0.60 1.54 1.57 1.64 1.65 2.33 2.59 2.72 2.85
U_2: -1.29 -1.18 -1.17 -1.14 -1.06 -0.90 -0.84 -0.73 1.46 1.51 1.66 1.78 2.49 2.53 2.77 2.88
V_2: -1.19 -1.14 -1.11 -1.03 -1.02 -0.96 -0.73 -0.72 1.55 1.57 1.64 1.69 2.41 2.59 2.73 2.82
0.5 of the way from Γ to X: -1.19 -1.14 -1.05 -0.99 -0.94 -0.86 -0.78 -0.68 1.48 1.54 1.63 1.75 2.47 2.50 2.77 2.95
0.5 of the way from Y to Γ: -1.16 -1.14 -1.05 -0.99 -0.93 -0.85 -0.75 -0.66 1.51 1.55 1.65 1.68 2.40 2.52 2.78 2.91
0.5 of the way from Γ to Z: -1.07 -1.02 -0.99 -0.93 -0.83 -0.76 -0.70 -0.66 1.52 1.57 1.60 1.69 2.45 2.47 2.76 3.03
0.5 of the way from R_2 to Γ: -1.26 -1.09 -1.05 -0.97 -0.89 -0.86 -0.77 -0.69 1.49 1.56 1.66 1.72 2.42 2.53 2.76 2.90
0.5 of the way from Γ to T_2: -1.17 -1.15 -1.08 -0.96 -0.92 -0.84 -0.74 -0.65 1.51 1.56 1.65 1.68 2.40 2.52 2.78 2.91
0.5 of the way from U_2 to Γ: -1.21 -1.14 -1.06 -1.02 -0.91 -0.83 -0.78 -0.68 1.48 1.54 1.63 1.75 2.47 2.50 2.77 2.95
0.5 of the way from Γ to V_2: -1.22 -1.17 -1.05 -1.01 -0.92 -0.87 -0.80 -0.66 1.49 1.60 1.63 1.71 2.40 2.52 2.81 2.88
The density of states per eV and atom, smeared by 0.1 eV, against the energy in eV from the valence top. An orbital's share counts only what lies in the atoms' spheres. Energies with no states are left out. Columns: total, Be s, Be p, V d, Br p, Br d, up, down.
-5.6: 0.01 0.00 0.00 0.00 0.00 0.00 0.00 0.00
-5.4: 0.09 0.01 0.00 0.00 0.04 0.00 0.04 0.04
-5.2: 0.33 0.05 0.00 0.00 0.14 0.00 0.16 0.16
-5.0: 0.50 0.07 0.01 0.00 0.21 0.00 0.25 0.25
-4.8: 0.58 0.05 0.01 0.00 0.25 0.00 0.31 0.27
-4.6: 0.52 0.02 0.01 0.01 0.23 0.00 0.27 0.25
-4.4: 0.50 0.02 0.01 0.01 0.22 0.00 0.25 0.25
-4.2: 0.59 0.01 0.03 0.01 0.26 0.00 0.30 0.29
-4.0: 0.74 0.00 0.03 0.03 0.34 0.00 0.39 0.36
-3.8: 1.02 0.00 0.02 0.06 0.47 0.00 0.57 0.46
-3.6: 1.16 0.01 0.03 0.08 0.55 0.00 0.57 0.59
-3.4: 1.19 0.01 0.04 0.07 0.58 0.01 0.57 0.62
-3.2: 0.97 0.00 0.03 0.06 0.47 0.00 0.48 0.49
-3.0: 0.88 0.00 0.03 0.06 0.44 0.00 0.43 0.45
-2.8: 0.95 0.00 0.03 0.07 0.48 0.00 0.47 0.47
-2.6: 0.90 0.00 0.02 0.05 0.47 0.00 0.45 0.46
-2.4: 1.11 0.00 0.03 0.05 0.60 0.00 0.56 0.55
-2.2: 1.22 0.00 0.04 0.05 0.67 0.00 0.61 0.60
-2.0: 1.03 0.00 0.03 0.04 0.59 0.00 0.51 0.53
-1.8: 1.23 0.00 0.02 0.05 0.71 0.00 0.66 0.57
-1.6: 1.17 0.00 0.01 0.04 0.70 0.00 0.53 0.64
-1.4: 1.08 0.00 0.01 0.03 0.66 0.00 0.52 0.56
-1.2: 1.37 0.00 0.01 0.03 0.86 0.00 0.68 0.69
-1.0: 1.32 0.00 0.01 0.02 0.86 0.00 0.64 0.68
-0.8: 0.97 0.00 0.00 0.02 0.64 0.00 0.50 0.47
-0.6: 0.36 0.00 0.00 0.01 0.24 0.00 0.17 0.19
-0.4: 0.02 0.00 0.00 0.00 0.01 0.00 0.01 0.01
-0.2: 0.19 0.00 0.00 0.10 0.05 0.00 0.19 0.00
0.0: 0.24 0.00 0.00 0.12 0.06 0.00 0.24 0.00
0.2: 0.02 0.00 0.00 0.01 0.00 0.00 0.02 0.00
0.4: 0.07 0.00 0.00 0.04 0.01 0.00 0.07 0.00
0.6: 0.39 0.00 0.00 0.24 0.07 0.00 0.39 0.00
0.8: 0.37 0.00 0.00 0.23 0.07 0.00 0.37 0.00
1.0: 0.09 0.00 0.00 0.05 0.02 0.00 0.09 0.00
1.4: 0.16 0.00 0.00 0.11 0.01 0.00 0.00 0.16
1.6: 0.55 0.00 0.00 0.38 0.06 0.01 0.00 0.55
1.8: 0.24 0.00 0.00 0.16 0.03 0.00 0.06 0.19
2.0: 0.18 0.00 0.00 0.10 0.04 0.00 0.17 0.00
2.2: 0.17 0.00 0.00 0.10 0.04 0.00 0.15 0.02
2.4: 0.35 0.00 0.00 0.22 0.05 0.01 0.11 0.24
2.6: 0.46 0.00 0.00 0.30 0.07 0.01 0.22 0.23
2.8: 0.50 0.00 0.00 0.31 0.09 0.01 0.19 0.31
3.0: 0.39 0.00 0.00 0.24 0.07 0.01 0.01 0.38
3.2: 0.17 0.00 0.00 0.11 0.04 0.00 0.00 0.17
5.2: 0.05 0.00 0.01 0.00 0.00 0.00 0.03 0.03
5.4: 0.10 0.00 0.01 0.00 0.00 0.01 0.05 0.05
5.6: 0.14 0.00 0.02 0.00 0.01 0.01 0.07 0.07
5.8: 0.36 0.01 0.05 0.00 0.02 0.03 0.18 0.18
6.0: 0.22 0.01 0.03 0.00 0.02 0.02 0.11 0.11
6.2: 0.44 0.04 0.04 0.00 0.04 0.04 0.22 0.22
6.4: 0.61 0.06 0.07 0.00 0.05 0.06 0.31 0.30
6.6: 0.83 0.08 0.09 0.00 0.08 0.09 0.42 0.41
6.8: 0.61 0.06 0.07 0.00 0.06 0.06 0.30 0.31
7.0: 0.50 0.03 0.06 0.00 0.05 0.05 0.26 0.24
7.2: 0.62 0.03 0.07 0.00 0.06 0.06 0.32 0.30
7.4: 0.64 0.03 0.07 0.00 0.06 0.07 0.33 0.31
7.6: 0.61 0.02 0.07 0.00 0.05 0.07 0.33 0.28

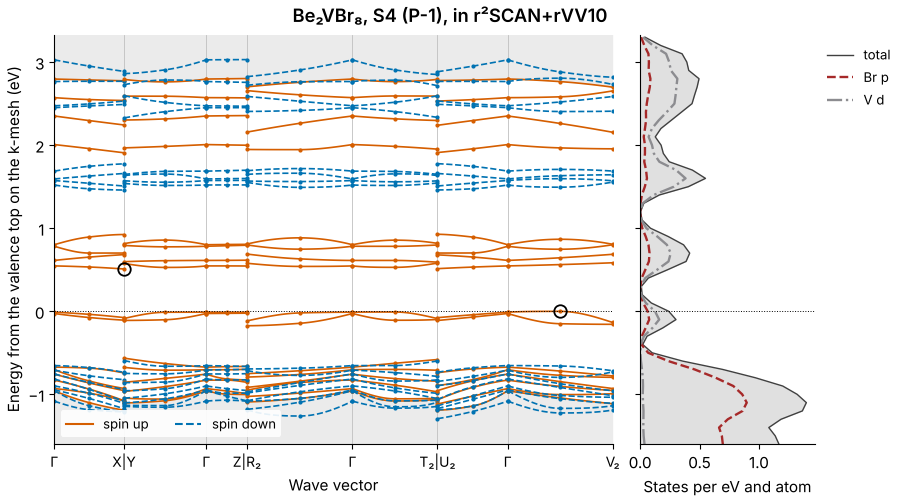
Bands and density of states of S4, in its cell of 22 atoms. The gap is 0.51 eV and indirect. The valence top lies between Γ and V₂ with most weight on V d, and the conduction bottom at X with most on V d. Dots are calculated levels and lines join them in order of energy; only 16 bands round the valence top were kept for each spin, and any others lie in the grey areas. Rings mark the band edges.

S5, an ordered state, has 22 atoms in the cell that was calculated.
Its relaxation, from the learned potential's structure, with the volume in Å³/atom, the pressure in GPa, the largest force in eV/Å and the energy in meV/atom above the last step's:
26.279 +0.80 0.176 +1.23
26.808 +0.51 0.173 +0.79
26.793 +0.02 0.018 0.00
Relaxed:
P1; a 6.262, b 7.575, c 12.959, α 73.5, β 89.1, γ 89.9
Be 0.489 0.102 0.565
Be 0.990 0.331 0.565
Be 0.338 0.893 0.437
Be 0.837 0.664 0.437
V 0.525 0.350 0.001
V 0.011 0.654 0.997
Br 0.665 0.218 0.875
Br 0.873 0.788 0.122
Br 0.370 0.086 0.119
Br 0.985 0.435 0.389
Br 0.343 0.827 0.613
Br 0.483 0.168 0.389
Br 0.168 0.916 0.878
Br 0.844 0.560 0.613
Br 0.350 0.563 0.105
Br 0.697 0.670 0.884
Br 0.837 0.334 0.114
Br 0.184 0.439 0.893
Br 0.513 0.696 0.373
Br 0.012 0.923 0.373
Br 0.314 0.299 0.629
Br 0.814 0.073 0.629
Be has 4 Br at 2.19–2.20 Å; V has 6 Br at 2.30–2.69 Å.
By those neighbours, the Be polyhedra share corners and edges with one another and form sheets; the V polyhedra share edges with one another and form chains. All the bonds between cations and anions together form chains and sheets.

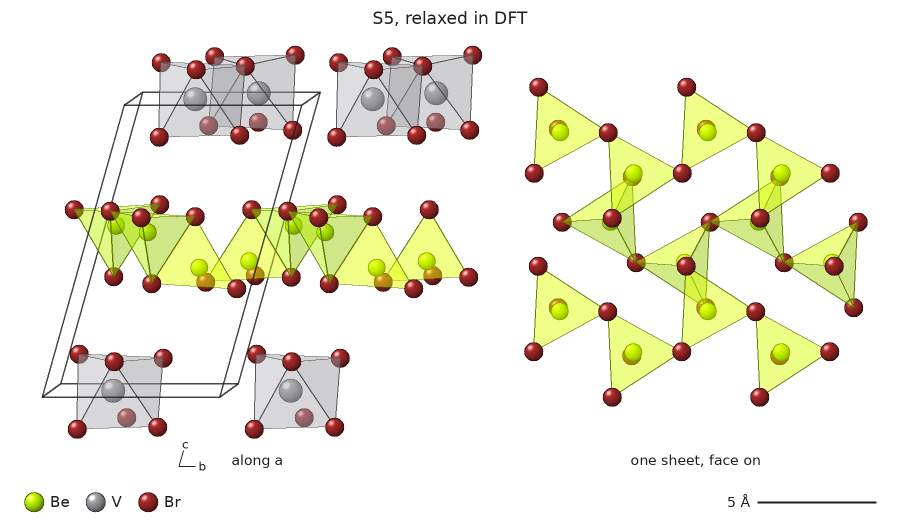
S5, relaxed in DFT, seen along a (left) and as one sheet, face on (right), with its conventional cell outlined. Polyhedra are drawn round Be and V.

Volume 26.79 Å³/atom. Energy +0.7 meV/atom above DFT's lowest, where the learned potential had +0.6 above its own lowest of these.
On the final k-mesh, 4×3×2, the largest force is 0.033 eV/Å.
The gap is 0.50 eV, and the smallest direct one 0.52 eV.
The valence top lies at 0.5 of the way from Γ to T_2 in the up spin, and is 66% V d and 33% Br p. Its inverse masses along x, y and z are 0.26, 0.15 and 0.05 per electron mass.
The conduction bottom lies at X in the up spin, and is 77% V d and 22% Br p. Its inverse masses along x, y and z are 0.42, 0.19 and 0.00 per electron mass.
The net moment's size is 2.00 μB for the 22 atoms, with V 1.09 and Br -0.11 to 0.00 in the atoms' spheres.
The relaxation and the bands in r²SCAN+rVV10 took 3958 s on 16 CPU cores (Intel(R) Xeon(R) Processor).
The bands nearest the valence top, in eV from it, for the up spin:
Γ: -0.99 -0.93 -0.85 -0.77 -0.68 -0.67 -0.04 -0.03 0.55 0.62 0.77 0.78 2.00 2.35 2.57 2.80
X: -1.17 -1.15 -1.05 -0.95 -0.94 -0.71 -0.12 -0.10 0.50 0.69 0.70 0.91 1.91 2.24 2.53 2.77
Y: -1.09 -1.05 -0.97 -0.82 -0.73 -0.60 -0.09 -0.07 0.56 0.58 0.78 0.79 1.93 2.29 2.58 2.80
Z: -1.01 -0.99 -0.85 -0.83 -0.71 -0.69 -0.04 -0.02 0.55 0.62 0.78 0.79 1.99 2.35 2.56 2.80
R_2: -1.09 -1.01 -0.96 -0.88 -0.81 -0.78 -0.15 -0.11 0.56 0.67 0.78 0.79 1.94 2.16 2.64 2.70
T_2: -1.08 -1.07 -0.98 -0.86 -0.69 -0.58 -0.09 -0.07 0.56 0.58 0.77 0.80 1.95 2.30 2.58 2.80
U_2: -1.16 -1.15 -1.07 -0.96 -0.92 -0.72 -0.12 -0.10 0.50 0.68 0.69 0.92 1.90 2.23 2.54 2.78
V_2: -1.08 -1.02 -0.95 -0.91 -0.81 -0.76 -0.14 -0.12 0.56 0.67 0.78 0.79 1.93 2.16 2.65 2.71
0.5 of the way from Γ to X: -1.11 -1.02 -0.94 -0.88 -0.81 -0.68 -0.08 -0.06 0.53 0.66 0.69 0.88 1.96 2.29 2.55 2.79
0.5 of the way from Y to Γ: -1.10 -1.07 -0.90 -0.79 -0.73 -0.64 -0.10 -0.01 0.52 0.60 0.76 0.84 1.97 2.31 2.58 2.77
0.5 of the way from Γ to Z: -1.00 -0.98 -0.85 -0.81 -0.70 -0.68 -0.04 -0.02 0.55 0.62 0.78 0.78 1.99 2.35 2.57 2.80
0.5 of the way from R_2 to Γ: -1.06 -0.99 -0.94 -0.85 -0.77 -0.72 -0.14 -0.01 0.56 0.64 0.73 0.85 1.95 2.26 2.57 2.77
0.5 of the way from Γ to T_2: -1.12 -1.09 -0.93 -0.80 -0.72 -0.63 -0.10 0.00 0.52 0.60 0.76 0.84 1.97 2.31 2.58 2.76
0.5 of the way from U_2 to Γ: -1.12 -1.04 -0.94 -0.85 -0.81 -0.69 -0.08 -0.06 0.53 0.66 0.69 0.88 1.95 2.29 2.55 2.79
0.5 of the way from Γ to V_2: -1.06 -0.99 -0.90 -0.81 -0.77 -0.74 -0.14 -0.01 0.53 0.63 0.73 0.87 1.93 2.26 2.60 2.76
The bands nearest the valence top, in eV from it, for the down spin:
Γ: -1.08 -0.98 -0.95 -0.87 -0.83 -0.76 -0.71 -0.67 1.52 1.58 1.58 1.68 2.44 2.48 2.75 3.03
X: -1.23 -1.21 -1.16 -1.15 -1.07 -0.96 -0.83 -0.70 1.45 1.52 1.65 1.77 2.49 2.52 2.77 2.89
Y: -1.15 -1.12 -1.08 -1.05 -0.98 -0.82 -0.80 -0.62 1.54 1.56 1.62 1.64 2.33 2.60 2.70 2.84
Z: -1.08 -1.03 -0.99 -0.98 -0.84 -0.77 -0.73 -0.68 1.52 1.58 1.59 1.69 2.44 2.47 2.74 3.02
R_2: -1.21 -1.18 -1.09 -1.04 -1.00 -0.92 -0.76 -0.71 1.54 1.56 1.63 1.69 2.42 2.59 2.71 2.82
T_2: -1.16 -1.13 -1.08 -1.07 -0.99 -0.85 -0.77 -0.61 1.54 1.56 1.62 1.64 2.33 2.59 2.71 2.85
U_2: -1.27 -1.18 -1.16 -1.16 -1.04 -0.92 -0.85 -0.72 1.45 1.52 1.65 1.77 2.49 2.52 2.76 2.89
V_2: -1.17 -1.16 -1.08 -1.06 -1.00 -0.94 -0.74 -0.70 1.54 1.55 1.64 1.69 2.41 2.58 2.70 2.82
0.5 of the way from Γ to X: -1.19 -1.14 -1.03 -1.01 -0.93 -0.87 -0.78 -0.67 1.47 1.55 1.62 1.74 2.47 2.49 2.76 2.96
0.5 of the way from Y to Γ: -1.18 -1.13 -1.09 -0.99 -0.94 -0.84 -0.76 -0.68 1.51 1.55 1.65 1.67 2.40 2.52 2.77 2.89
0.5 of the way from Γ to Z: -1.06 -1.01 -0.98 -0.95 -0.84 -0.76 -0.72 -0.67 1.52 1.58 1.59 1.68 2.44 2.48 2.75 3.02
0.5 of the way from R_2 to Γ: -1.28 -1.12 -1.07 -0.99 -0.96 -0.87 -0.78 -0.68 1.49 1.59 1.63 1.70 2.40 2.52 2.79 2.88
0.5 of the way from Γ to T_2: -1.14 -1.12 -1.10 -1.01 -0.97 -0.83 -0.77 -0.67 1.51 1.55 1.64 1.68 2.40 2.52 2.77 2.90
0.5 of the way from U_2 to Γ: -1.18 -1.12 -1.06 -0.99 -0.93 -0.85 -0.79 -0.68 1.47 1.55 1.62 1.74 2.47 2.49 2.76 2.96
0.5 of the way from Γ to V_2: -1.24 -1.11 -1.05 -0.98 -0.89 -0.86 -0.80 -0.70 1.48 1.56 1.65 1.71 2.42 2.53 2.75 2.90
The density of states per eV and atom, smeared by 0.1 eV, against the energy in eV from the valence top. An orbital's share counts only what lies in the atoms' spheres. Energies with no states are left out. Columns: total, Be s, Be p, V d, Br p, Br d, up, down.
-5.6: 0.01 0.00 0.00 0.00 0.00 0.00 0.00 0.00
-5.4: 0.10 0.01 0.00 0.00 0.04 0.00 0.05 0.05
-5.2: 0.35 0.05 0.00 0.00 0.15 0.00 0.17 0.17
-5.0: 0.49 0.06 0.01 0.00 0.20 0.00 0.25 0.24
-4.8: 0.57 0.05 0.01 0.00 0.24 0.00 0.31 0.26
-4.6: 0.52 0.02 0.01 0.01 0.23 0.00 0.27 0.25
-4.4: 0.48 0.01 0.01 0.01 0.21 0.00 0.24 0.24
-4.2: 0.65 0.01 0.03 0.01 0.29 0.00 0.32 0.33
-4.0: 0.74 0.00 0.03 0.03 0.34 0.00 0.39 0.35
-3.8: 1.01 0.00 0.02 0.06 0.47 0.00 0.56 0.46
-3.6: 1.10 0.01 0.03 0.07 0.52 0.00 0.54 0.56
-3.4: 1.21 0.01 0.04 0.07 0.58 0.01 0.58 0.62
-3.2: 0.96 0.00 0.03 0.06 0.47 0.00 0.48 0.49
-3.0: 0.92 0.00 0.03 0.07 0.46 0.00 0.45 0.47
-2.8: 0.94 0.00 0.03 0.07 0.47 0.00 0.47 0.47
-2.6: 0.91 0.00 0.03 0.05 0.47 0.00 0.46 0.45
-2.4: 1.11 0.00 0.03 0.05 0.60 0.00 0.56 0.55
-2.2: 1.24 0.00 0.04 0.05 0.68 0.00 0.62 0.62
-2.0: 1.00 0.00 0.02 0.04 0.57 0.00 0.50 0.50
-1.8: 1.18 0.00 0.02 0.05 0.68 0.00 0.62 0.55
-1.6: 1.16 0.00 0.01 0.04 0.69 0.00 0.52 0.64
-1.4: 1.16 0.00 0.01 0.03 0.72 0.00 0.57 0.60
-1.2: 1.36 0.00 0.01 0.03 0.86 0.00 0.68 0.68
-1.0: 1.33 0.00 0.01 0.02 0.87 0.00 0.64 0.69
-0.8: 0.96 0.00 0.00 0.02 0.63 0.00 0.49 0.47
-0.6: 0.34 0.00 0.00 0.01 0.22 0.00 0.16 0.17
-0.4: 0.02 0.00 0.00 0.00 0.01 0.00 0.01 0.01
-0.2: 0.19 0.00 0.00 0.10 0.05 0.00 0.19 0.00
0.0: 0.24 0.00 0.00 0.13 0.06 0.00 0.24 0.00
0.2: 0.01 0.00 0.00 0.01 0.00 0.00 0.01 0.00
0.4: 0.08 0.00 0.00 0.05 0.02 0.00 0.08 0.00
0.6: 0.40 0.00 0.00 0.25 0.08 0.00 0.40 0.00
0.8: 0.36 0.00 0.00 0.22 0.07 0.00 0.36 0.00
1.0: 0.07 0.00 0.00 0.04 0.01 0.00 0.07 0.00
1.4: 0.18 0.00 0.00 0.13 0.02 0.00 0.00 0.18
1.6: 0.55 0.00 0.00 0.38 0.06 0.01 0.00 0.55
1.8: 0.24 0.00 0.00 0.16 0.04 0.00 0.07 0.17
2.0: 0.17 0.00 0.00 0.09 0.04 0.00 0.16 0.00
2.2: 0.18 0.00 0.00 0.10 0.04 0.00 0.15 0.02
2.4: 0.36 0.00 0.00 0.23 0.05 0.01 0.11 0.25
2.6: 0.46 0.00 0.00 0.30 0.07 0.01 0.22 0.24
2.8: 0.49 0.00 0.00 0.31 0.08 0.01 0.19 0.30
3.0: 0.39 0.00 0.00 0.24 0.07 0.01 0.01 0.38
3.2: 0.17 0.00 0.00 0.10 0.03 0.00 0.00 0.17
5.2: 0.03 0.00 0.00 0.00 0.00 0.00 0.02 0.01
5.4: 0.10 0.00 0.01 0.00 0.00 0.01 0.05 0.05
5.6: 0.13 0.00 0.02 0.00 0.01 0.01 0.06 0.06
5.8: 0.35 0.01 0.05 0.00 0.02 0.03 0.18 0.17
6.0: 0.23 0.01 0.03 0.00 0.02 0.02 0.12 0.11
6.2: 0.51 0.05 0.05 0.00 0.04 0.04 0.26 0.25
6.4: 0.64 0.06 0.06 0.00 0.06 0.06 0.32 0.32
6.6: 0.77 0.07 0.09 0.00 0.07 0.08 0.39 0.38
6.8: 0.64 0.05 0.07 0.00 0.06 0.06 0.32 0.32
7.0: 0.57 0.03 0.08 0.00 0.05 0.06 0.30 0.27
7.2: 0.61 0.04 0.06 0.00 0.06 0.06 0.30 0.30
7.4: 0.57 0.02 0.07 0.00 0.05 0.06 0.29 0.28
7.6: 0.60 0.02 0.07 0.00 0.05 0.07 0.32 0.27

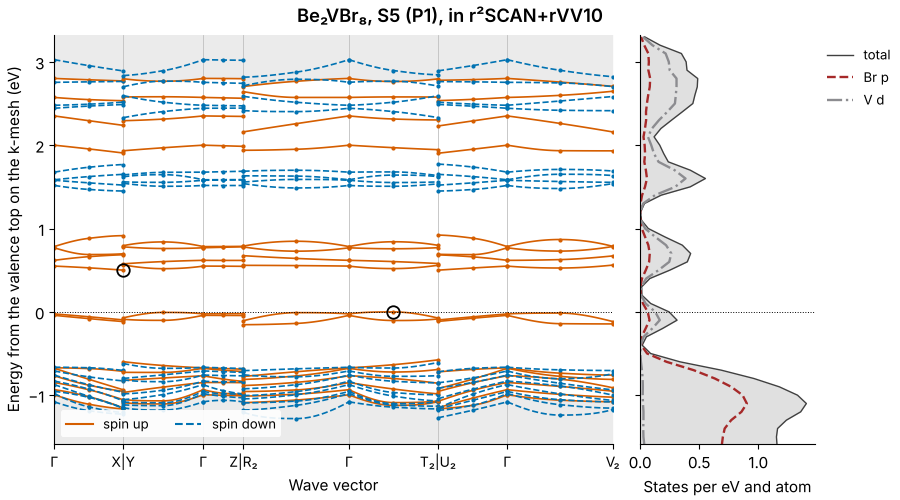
Bands and density of states of S5, in its cell of 22 atoms. The gap is 0.50 eV and indirect. The valence top lies between Γ and T₂ with most weight on V d, and the conduction bottom at X with most on V d. Dots are calculated levels and lines join them in order of energy; only 16 bands round the valence top were kept for each spin, and any others lie in the grey areas. Rings mark the band edges.

S57, an ordered state, has 22 atoms in the cell that was calculated.
Relaxed:
Ccce (origin choice 1); a 10.933, b 21.355, c 5.538, α 90.0, β 90.0, γ 90.0
Be 8h 0.250 0.750 0.487
V 4b 0.500 0.000 0.000
Br 16i 0.118 0.936 0.734
Br 16i 0.860 0.806 0.763
Be has 4 Br at 2.19 Å; V has 4 Br at 2.28 Å.
By those neighbours, the Be polyhedra share edges with one another and form chains; no two V share an anion. All the bonds between cations and anions together form isolated groups and chains.
Volume 29.39 Å³/atom. Energy +2.5 meV/atom above DFT's lowest, where the learned potential had +3.4 above its own lowest of these.
On the final k-mesh, 4×3×2, the largest force is 0.117 eV/Å.
The gap is 0.26 eV, and the smallest direct one 0.34 eV.
The valence top lies at 0.5 of the way from T to Y in the up spin, and is 66% V d and 33% Br p. Its inverse masses along x, y and z are 0.44, 0.18 and 0.21 per electron mass.
The conduction bottom lies at Γ in the up spin, and is 82% V d and 16% Br p. Its inverse masses along x, y and z are 0.19, 0.05 and 0.35 per electron mass.
The net moment's size is 2.00 μB for the 22 atoms, with V 0.96 in the atoms' spheres.
The relaxation and the bands in r²SCAN+rVV10 took 7745 s on 16 CPU cores (AMD EPYC).

S58, an ordered state, has 33 atoms in the cell that was calculated.
Its relaxation, from the learned potential's structure, with the volume in Å³/atom, the pressure in GPa, the largest force in eV/Å and the energy in meV/atom above the last step's:
28.879 +0.52 0.187 +1.91
29.460 +0.29 0.182 +1.61
29.491 -0.01 0.041 +0.60
29.400 -0.01 0.013 +0.53
29.400 -0.06 0.110 +5.52
28.816 +0.17 0.111 +5.64
29.400 -0.02 0.013 +0.02
28.816 +0.21 0.020 +0.34
29.336 +0.02 0.003 0.00
Relaxed:
C2; a 29.385, b 5.550, c 11.943, α 90.0, β 96.2, γ 90.0
Be 4c 0.167 0.746 0.335
Be 4c 0.167 0.246 0.335
Be 2b 0.000 0.773 0.500
Be 2b 0.000 0.273 0.500
V 4c 0.166 0.758 0.833
V 2a 0.000 0.259 0.000
Br 4c 0.147 0.998 0.976
Br 4c 0.185 0.001 0.690
Br 4c 0.112 0.996 0.276
Br 4c 0.185 0.497 0.204
Br 4c 0.223 0.996 0.393
Br 4c 0.150 0.496 0.466
Br 4c 0.061 0.492 0.066
Br 4c 0.274 0.015 0.104
Br 4c 0.394 0.018 0.230
Br 4c 0.482 0.525 0.146
Br 4c 0.445 0.523 0.443
Br 4c 0.017 0.523 0.369
Be has 4 Br at 2.19 Å; V has 4 Br at 2.28 Å.
By those neighbours, the Be polyhedra share edges with one another and form chains; no two V share an anion. All the bonds between cations and anions together form isolated groups and chains.

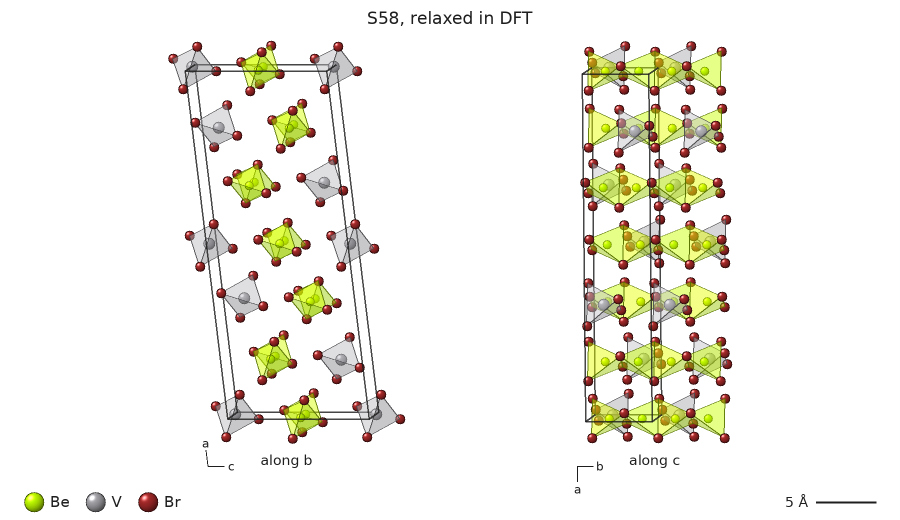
S58, relaxed in DFT, seen along b (left) and along c (right), with its conventional cell outlined. Polyhedra are drawn round Be and V.

Volume 29.34 Å³/atom. Energy +1.0 meV/atom above DFT's lowest, where the learned potential had +3.5 above its own lowest of these.
On the final k-mesh, 6×3×3, the largest force is 0.003 eV/Å.
The gap is 0.24 eV, and the smallest direct one 0.44 eV.
The valence top lies at k = (0.500, 0.000, 0.000) in the calculated cell's axes in the up spin, and is 64% V d and 35% Br p. Its inverse masses along x, y and z are 0.00, 0.38 and 0.01 per electron mass.
The conduction bottom lies at k = (0.000, 0.000, 0.000) in the calculated cell's axes in the up spin, and is 83% V d and 16% Br p. Its inverse masses along x, y and z are 0.02, 0.63 and 0.03 per electron mass.
The net moment's size is 3.00 μB for the 33 atoms, with V 0.96 in the atoms' spheres.
The relaxation and the bands in r²SCAN+rVV10 took 22368 s on 16 CPU cores (Intel(R) Xeon(R) Processor), not counting earlier runs of it.
The density of states per eV and atom, smeared by 0.1 eV, against the energy in eV from the valence top. An orbital's share counts only what lies in the atoms' spheres. Energies with no states are left out. Columns: total, Be s, Be p, V d, Br p, Br d, up, down.
-5.8: 0.01 0.00 0.00 0.00 0.00 0.00 0.00 0.00
-5.6: 0.34 0.04 0.01 0.00 0.14 0.00 0.17 0.17
-5.4: 1.09 0.14 0.02 0.00 0.46 0.01 0.55 0.55
-5.2: 0.36 0.05 0.00 0.00 0.15 0.00 0.18 0.18
-5.0: 0.10 0.00 0.01 0.00 0.04 0.00 0.05 0.05
-4.8: 0.21 0.00 0.02 0.00 0.10 0.00 0.11 0.10
-4.6: 0.70 0.01 0.04 0.00 0.32 0.00 0.36 0.34
-4.4: 0.92 0.00 0.03 0.01 0.44 0.00 0.48 0.44
-4.2: 0.74 0.00 0.03 0.02 0.36 0.00 0.36 0.38
-4.0: 0.94 0.00 0.03 0.07 0.45 0.00 0.57 0.37
-3.8: 1.58 0.00 0.03 0.16 0.77 0.01 0.84 0.75
-3.6: 1.58 0.00 0.03 0.16 0.77 0.01 0.80 0.78
-3.4: 1.31 0.00 0.03 0.12 0.65 0.01 0.62 0.69
-3.2: 1.16 0.00 0.03 0.06 0.60 0.00 0.54 0.63
-3.0: 1.17 0.00 0.03 0.05 0.62 0.00 0.59 0.57
-2.8: 1.18 0.00 0.03 0.05 0.64 0.00 0.60 0.59
-2.6: 1.47 0.00 0.04 0.05 0.83 0.00 0.72 0.75
-2.4: 1.14 0.00 0.02 0.03 0.67 0.00 0.50 0.64
-2.2: 1.10 0.00 0.01 0.02 0.67 0.00 0.55 0.55
-2.0: 1.59 0.00 0.01 0.02 0.99 0.00 0.78 0.81
-1.8: 1.67 0.00 0.00 0.01 1.07 0.00 0.82 0.85
-1.6: 1.23 0.00 0.00 0.01 0.81 0.00 0.61 0.62
-1.4: 0.25 0.00 0.00 0.00 0.16 0.00 0.12 0.12
-0.4: 0.05 0.00 0.00 0.03 0.01 0.00 0.05 0.00
-0.2: 0.25 0.00 0.00 0.14 0.06 0.00 0.25 0.00
0.0: 0.15 0.00 0.00 0.08 0.04 0.00 0.15 0.00
0.2: 0.09 0.00 0.00 0.06 0.01 0.00 0.09 0.00
0.4: 0.27 0.00 0.00 0.17 0.05 0.00 0.27 0.00
0.6: 0.10 0.00 0.00 0.06 0.02 0.00 0.10 0.00
1.0: 0.05 0.00 0.00 0.03 0.01 0.00 0.01 0.04
1.2: 0.65 0.00 0.00 0.39 0.11 0.01 0.35 0.30
1.4: 0.64 0.00 0.00 0.36 0.12 0.01 0.52 0.12
1.6: 0.08 0.00 0.00 0.05 0.01 0.00 0.07 0.01
1.8: 0.75 0.00 0.00 0.44 0.12 0.01 0.33 0.42
2.0: 0.93 0.00 0.00 0.55 0.14 0.02 0.08 0.85
2.2: 0.24 0.00 0.00 0.16 0.03 0.00 0.00 0.24
2.4: 0.28 0.00 0.00 0.19 0.03 0.01 0.00 0.28
2.6: 0.02 0.00 0.00 0.01 0.00 0.00 0.00 0.02
4.8: 0.01 0.00 0.00 0.00 0.00 0.00 0.01 0.01
5.0: 0.08 0.00 0.01 0.00 0.00 0.00 0.04 0.04
5.2: 0.29 0.02 0.03 0.00 0.02 0.02 0.15 0.14
5.4: 0.48 0.04 0.04 0.00 0.03 0.04 0.24 0.24
5.6: 0.58 0.06 0.05 0.00 0.04 0.05 0.29 0.29
5.8: 0.64 0.05 0.06 0.00 0.05 0.06 0.32 0.32
6.0: 0.77 0.05 0.08 0.00 0.07 0.06 0.39 0.38
6.2: 0.73 0.04 0.08 0.00 0.06 0.06 0.36 0.36
6.4: 0.64 0.04 0.07 0.00 0.06 0.06 0.32 0.32
6.6: 0.61 0.04 0.07 0.00 0.06 0.05 0.31 0.30
6.8: 0.65 0.03 0.07 0.01 0.07 0.06 0.33 0.32
7.0: 0.66 0.02 0.07 0.01 0.07 0.06 0.33 0.33

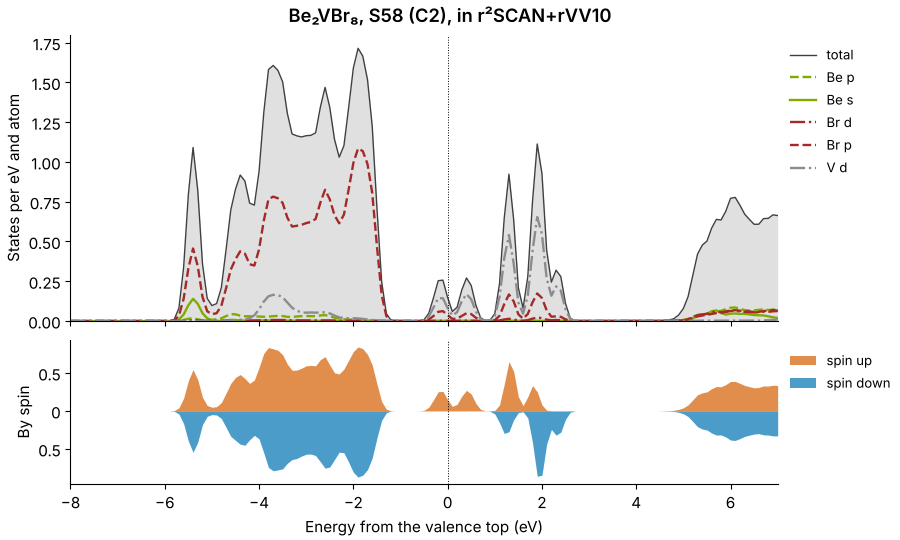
Density of states of S58, smeared by 0.1 eV. The gap on the k-mesh is 0.24 eV. The valence top has most weight on V d, and the conduction bottom on V d. No bands along a path were calculated for this cell of 33 atoms.

S6, an ordered state, has 44 atoms in the cell that was calculated.
Its relaxation, from the learned potential's structure, with the volume in Å³/atom, the pressure in GPa, the largest force in eV/Å and the energy in meV/atom above the last step's:
26.253 +0.81 0.177 +1.29
26.781 +0.51 0.173 +0.80
26.784 +0.02 0.026 0.00
Relaxed:
P1; a 6.269, b 7.562, c 25.105, α 85.6, β 83.4, γ 89.9
Be 0.996 0.939 0.218
Be 0.495 0.168 0.218
Be 0.808 0.652 0.281
Be 0.309 0.423 0.282
Be 0.966 0.556 0.720
Be 0.467 0.784 0.720
Be 0.780 0.270 0.784
Be 0.280 0.040 0.784
V 0.897 0.340 0.503
V 0.630 0.756 0.002
V 0.144 0.454 0.000
V 0.383 0.644 0.499
Br 0.287 0.703 0.058
Br 0.561 0.862 0.438
Br 0.058 0.158 0.441
Br 0.443 0.165 0.306
Br 0.862 0.694 0.193
Br 0.943 0.897 0.306
Br 0.776 0.477 0.054
Br 0.362 0.426 0.194
Br 0.719 0.123 0.564
Br 0.250 0.243 0.062
Br 0.576 0.387 0.449
Br 0.754 0.946 0.061
Br 0.967 0.416 0.313
Br 0.467 0.642 0.313
Br 0.837 0.175 0.186
Br 0.337 0.948 0.186
Br 0.703 0.596 0.553
Br 0.488 0.506 0.944
Br 0.999 0.732 0.948
Br 0.414 0.782 0.808
Br 0.832 0.311 0.696
Br 0.912 0.515 0.808
Br 0.188 0.368 0.559
Br 0.331 0.042 0.696
Br 0.019 0.264 0.941
Br 0.092 0.617 0.443
Br 0.523 0.965 0.939
Br 0.223 0.827 0.561
Br 0.939 0.033 0.816
Br 0.438 0.259 0.816
Br 0.808 0.791 0.687
Br 0.308 0.563 0.689
Be has 4 Br at 2.18–2.20 Å; V has 6 Br at 2.30–2.69 Å.
By those neighbours, the Be polyhedra share corners and edges with one another and form sheets; the V polyhedra share edges with one another and form chains. All the bonds between cations and anions together form chains and sheets.

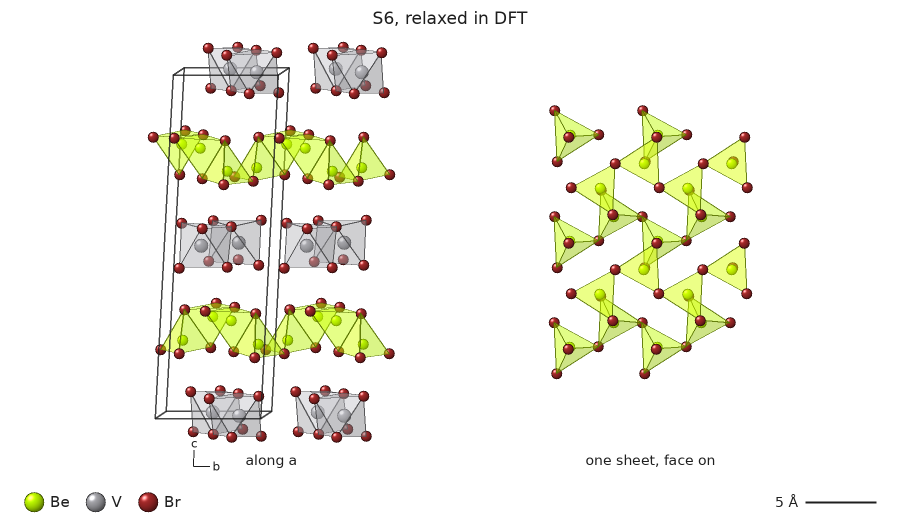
S6, relaxed in DFT, seen along a (left) and as one sheet, face on (right), with its conventional cell outlined. Polyhedra are drawn round Be and V.

Volume 26.78 Å³/atom. Energy +0.9 meV/atom above DFT's lowest, where the learned potential had +0.8 above its own lowest of these.
On the final k-mesh, 4×3×1, the largest force is 0.038 eV/Å.
The gap is 0.48 eV, and the smallest direct one 0.49 eV.
The valence top lies at k = (0.250, 0.333, 0.000) in the calculated cell's axes in the up spin, and is 63% V d and 36% Br p. Its inverse masses along x, y and z are 0.62, -0.01 and 0.01 per electron mass.
The conduction bottom lies at k = (0.000, 0.333, 0.000) in the calculated cell's axes in the up spin, and is 77% V d and 22% Br p. Its inverse masses along x, y and z are 0.33, 0.07 and -0.01 per electron mass.
The net moment's size is 4.00 μB for the 44 atoms, with V 1.09 and Br -0.10 to 0.00 in the atoms' spheres.
The relaxation and the bands in r²SCAN+rVV10 took 8043 s on 16 CPU cores (AMD EPYC).
The density of states per eV and atom, smeared by 0.1 eV, against the energy in eV from the valence top. An orbital's share counts only what lies in the atoms' spheres. Energies with no states are left out. Columns: total, Be s, Be p, V d, Br p, Br d, up, down.
-5.6: 0.01 0.00 0.00 0.00 0.00 0.00 0.01 0.01
-5.4: 0.12 0.02 0.00 0.00 0.05 0.00 0.06 0.06
-5.2: 0.38 0.06 0.01 0.00 0.16 0.00 0.19 0.19
-5.0: 0.50 0.06 0.01 0.00 0.21 0.00 0.25 0.25
-4.8: 0.56 0.05 0.01 0.00 0.24 0.00 0.30 0.26
-4.6: 0.52 0.02 0.01 0.01 0.23 0.00 0.27 0.25
-4.4: 0.49 0.01 0.01 0.01 0.22 0.00 0.25 0.25
-4.2: 0.65 0.01 0.03 0.01 0.30 0.00 0.33 0.33
-4.0: 0.77 0.00 0.03 0.03 0.35 0.00 0.41 0.36
-3.8: 0.99 0.00 0.02 0.07 0.46 0.00 0.54 0.45
-3.6: 1.13 0.01 0.03 0.07 0.53 0.00 0.55 0.57
-3.4: 1.18 0.01 0.04 0.07 0.57 0.01 0.57 0.61
-3.2: 0.95 0.00 0.03 0.06 0.47 0.00 0.47 0.48
-3.0: 0.96 0.00 0.03 0.07 0.48 0.00 0.47 0.49
-2.8: 0.91 0.00 0.02 0.07 0.46 0.00 0.45 0.46
-2.6: 0.94 0.00 0.03 0.05 0.49 0.00 0.47 0.47
-2.4: 1.13 0.00 0.03 0.05 0.61 0.00 0.57 0.56
-2.2: 1.18 0.00 0.03 0.05 0.65 0.00 0.60 0.58
-2.0: 1.05 0.00 0.02 0.04 0.60 0.00 0.53 0.52
-1.8: 1.20 0.00 0.02 0.05 0.69 0.00 0.63 0.56
-1.6: 1.13 0.00 0.01 0.03 0.67 0.00 0.50 0.63
-1.4: 1.14 0.00 0.01 0.03 0.70 0.00 0.56 0.58
-1.2: 1.36 0.00 0.01 0.03 0.86 0.00 0.67 0.68
-1.0: 1.31 0.00 0.01 0.02 0.85 0.00 0.64 0.67
-0.8: 0.94 0.00 0.00 0.02 0.62 0.00 0.47 0.47
-0.6: 0.31 0.00 0.00 0.01 0.20 0.00 0.15 0.15
-0.4: 0.02 0.00 0.00 0.01 0.01 0.00 0.02 0.00
-0.2: 0.22 0.00 0.00 0.12 0.05 0.00 0.22 0.00
0.0: 0.21 0.00 0.00 0.11 0.06 0.00 0.21 0.00
0.2: 0.01 0.00 0.00 0.01 0.00 0.00 0.01 0.00
0.4: 0.10 0.00 0.00 0.06 0.02 0.00 0.10 0.00
0.6: 0.40 0.00 0.00 0.25 0.08 0.00 0.40 0.00
0.8: 0.34 0.00 0.00 0.21 0.07 0.00 0.34 0.00
1.0: 0.06 0.00 0.00 0.04 0.01 0.00 0.06 0.00
1.2: 0.01 0.00 0.00 0.00 0.00 0.00 0.00 0.00
1.4: 0.21 0.00 0.00 0.15 0.02 0.00 0.00 0.21
1.6: 0.54 0.00 0.00 0.37 0.06 0.01 0.00 0.54
1.8: 0.24 0.00 0.00 0.15 0.04 0.00 0.08 0.15
2.0: 0.16 0.00 0.00 0.09 0.04 0.00 0.16 0.00
2.2: 0.19 0.00 0.00 0.11 0.04 0.00 0.15 0.03
2.4: 0.38 0.00 0.00 0.25 0.05 0.01 0.12 0.27
2.6: 0.46 0.00 0.00 0.30 0.07 0.01 0.23 0.24
2.8: 0.47 0.00 0.00 0.30 0.08 0.01 0.17 0.31
3.0: 0.38 0.00 0.00 0.24 0.07 0.01 0.01 0.37
3.2: 0.15 0.00 0.00 0.09 0.03 0.00 0.00 0.15
5.2: 0.06 0.00 0.01 0.00 0.00 0.01 0.03 0.03
5.4: 0.09 0.00 0.01 0.00 0.00 0.01 0.04 0.04
5.6: 0.17 0.01 0.02 0.00 0.01 0.02 0.09 0.09
5.8: 0.34 0.01 0.05 0.00 0.02 0.03 0.17 0.17
6.0: 0.23 0.01 0.02 0.00 0.02 0.02 0.12 0.11
6.2: 0.46 0.04 0.05 0.00 0.04 0.04 0.23 0.23
6.4: 0.63 0.06 0.07 0.00 0.06 0.06 0.32 0.31
6.6: 0.79 0.08 0.09 0.00 0.07 0.08 0.40 0.39
6.8: 0.65 0.05 0.07 0.00 0.06 0.06 0.32 0.32
7.0: 0.49 0.03 0.07 0.00 0.05 0.05 0.25 0.24
7.2: 0.61 0.04 0.07 0.00 0.06 0.06 0.32 0.29
7.4: 0.57 0.03 0.06 0.00 0.05 0.06 0.30 0.27
7.6: 0.64 0.02 0.07 0.00 0.06 0.07 0.34 0.30

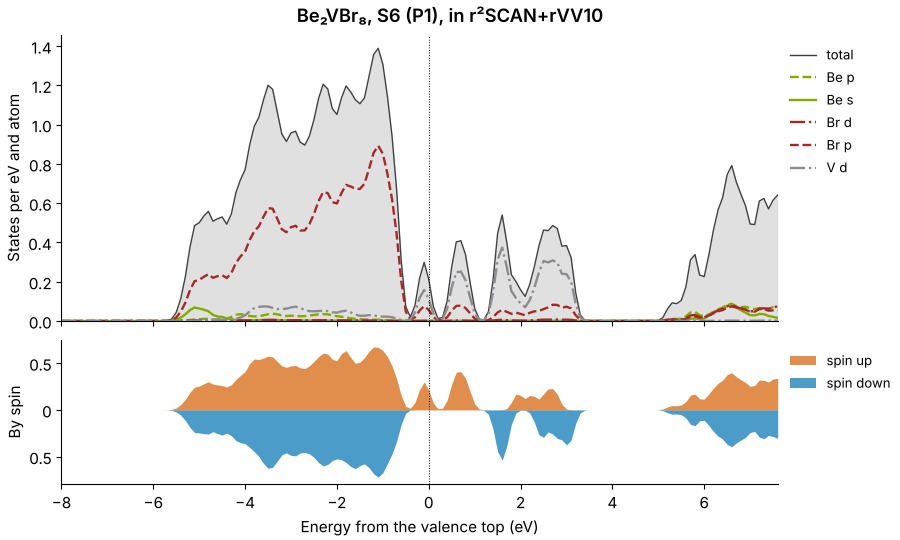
Density of states of S6, smeared by 0.1 eV. The gap on the k-mesh is 0.48 eV. The valence top has most weight on V d, and the conduction bottom on V d. No bands along a path were calculated for this cell of 44 atoms.

S62, an ordered state, has 22 atoms in the cell that was calculated.
Relaxed:
P-1; a 5.542, b 10.203, c 11.929, α 94.6, β 90.1, γ 105.7
Be 2i 0.361 0.251 0.624
Be 2i 0.139 0.749 0.376
V 2i 0.870 0.249 0.126
Br 2i 0.279 0.568 0.903
Br 2i 0.544 0.065 0.157
Br 2i 0.138 0.309 0.279
Br 2i 0.926 0.810 0.027
Br 2i 0.362 0.696 0.237
Br 2i 0.584 0.199 0.484
Br 2i 0.028 0.085 0.655
Br 2i 0.805 0.583 0.407
Be has 4 Br at 2.19–2.20 Å; V has 4 Br at 2.28 Å.
By those neighbours, the Be polyhedra share edges with one another and form chains; no two V share an anion. All the bonds between cations and anions together form isolated groups and chains.
Volume 29.41 Å³/atom. Energy +7.0 meV/atom above DFT's lowest, where the learned potential had +3.7 above its own lowest of these.
On the final k-mesh, 6×4×3, the largest force is 0.106 eV/Å.
It is a metal, with 0.393 states per eV and atom at the Fermi level (0.393 up and 0.000 down), whose weight in the atoms' spheres is 72% V d and 26% Br p.
The net moment's size is 2.00 μB for the 22 atoms, with V 1.05 in the atoms' spheres.
The relaxation and the bands in r²SCAN+rVV10 took 19682 s on 16 CPU cores (AMD EPYC).

S63, an ordered state, has 44 atoms in the cell that was calculated.
Relaxed:
P1; a 5.542, b 11.919, c 19.632, α 84.9, β 90.0, γ 90.0
Be 0.568 0.501 0.002
Be 0.572 0.749 0.249
Be 0.068 0.500 0.002
Be 0.072 0.749 0.249
Be 0.068 0.001 0.002
Be 0.064 0.249 0.249
Be 0.568 0.001 0.002
Be 0.564 0.249 0.249
V 0.054 0.251 0.751
V 0.576 0.001 0.498
V 0.545 0.752 0.752
V 0.561 0.501 0.499
Br 0.287 0.097 0.781
Br 0.317 0.861 0.028
Br 0.814 0.390 0.224
Br 0.818 0.152 0.468
Br 0.318 0.140 0.975
Br 0.782 0.905 0.724
Br 0.318 0.350 0.528
Br 0.814 0.109 0.274
Br 0.819 0.281 0.843
Br 0.333 0.038 0.588
Br 0.333 0.965 0.409
Br 0.824 0.221 0.658
Br 0.313 0.280 0.332
Br 0.318 0.533 0.084
Br 0.818 0.968 0.919
Br 0.821 0.718 0.166
Br 0.778 0.596 0.780
Br 0.818 0.361 0.028
Br 0.322 0.889 0.224
Br 0.318 0.652 0.470
Br 0.819 0.640 0.975
Br 0.285 0.406 0.721
Br 0.819 0.851 0.529
Br 0.321 0.609 0.275
Br 0.313 0.780 0.845
Br 0.803 0.535 0.589
Br 0.804 0.466 0.409
Br 0.308 0.725 0.660
Br 0.823 0.780 0.332
Br 0.818 0.033 0.084
Br 0.318 0.468 0.919
Br 0.314 0.219 0.166
Be has 4 Br at 2.19 Å; V has 4 Br at 2.28 Å.
By those neighbours, the Be polyhedra share edges with one another and form chains; no two V share an anion. All the bonds between cations and anions together form isolated groups and chains.
Volume 29.35 Å³/atom. Energy +1.1 meV/atom above DFT's lowest, where the learned potential had +3.7 above its own lowest of these.
On the final k-mesh, 6×3×2, the largest force is 0.011 eV/Å.
The gap is 0.22 eV, and the smallest direct one 0.43 eV.
The valence top lies at k = (0.500, 0.333, 0.000) in the calculated cell's axes in the up spin, and is 65% V d and 34% Br p. Its inverse masses along x, y and z are 0.41, 0.02 and -0.01 per electron mass.
The conduction bottom lies at k = (0.000, 0.000, 0.000) in the calculated cell's axes in the up spin, and is 83% V d and 16% Br p. Its inverse masses along x, y and z are 0.56, 0.04 and 0.00 per electron mass.
The net moment's size is 4.00 μB for the 44 atoms, with V 0.97 in the atoms' spheres.
The relaxation and the bands in r²SCAN+rVV10 took 27390 s on 16 CPU cores (AMD EPYC), not counting earlier runs of it.

S65, an ordered state, has 22 atoms in the cell that was calculated.
Relaxed:
P21; a 5.528, b 5.550, c 21.045, α 90.0, β 90.0, γ 90.0
Be 2a 0.750 0.454 0.377
Be 2a 0.250 0.454 0.623
V 2a 0.250 0.455 0.127
Br 2a 0.033 0.204 0.566
Br 2a 0.985 0.714 0.936
Br 2a 0.467 0.205 0.680
Br 2a 0.514 0.196 0.936
Br 2a 0.967 0.203 0.320
Br 2a 0.984 0.199 0.811
Br 2a 0.467 0.705 0.566
Br 2a 0.484 0.211 0.189
Be has 4 Br at 2.19 Å; V has 4 Br at 2.28 Å.
By those neighbours, the Be polyhedra share edges with one another and form chains; no two V share an anion. All the bonds between cations and anions together form isolated groups and chains.
Volume 29.35 Å³/atom. Energy +1.8 meV/atom above DFT's lowest, where the learned potential had +3.8 above its own lowest of these.
On the final k-mesh, 6×6×2, the largest force is 0.007 eV/Å.
The gap is 0.15 eV, and the smallest direct one 0.39 eV.
The valence top lies at E in the up spin, and is 65% V d and 34% Br p, 2-fold degenerate or nearly so. Its inverse masses along x, y and z, as a mean over those bands, are 0.28, 0.17 and 0.00 per electron mass.
The conduction bottom lies at Γ in the up spin, and is 85% V d and 13% Br p. Its inverse masses along x, y and z are 0.26, 0.63 and 0.00 per electron mass.
The net moment's size is 2.00 μB for the 22 atoms, with V 0.97 in the atoms' spheres.
The relaxation and the bands in r²SCAN+rVV10 took 18500 s on 16 CPU cores (Intel(R) Xeon(R) Processor).

S69, an ordered state, has 11 atoms in the cell that was calculated.
Its relaxation, from the learned potential's structure, with the volume in Å³/atom, the pressure in GPa, the largest force in eV/Å and the energy in meV/atom above the last step's:
28.881 +0.49 0.175 +2.38
29.462 +0.27 0.173 +1.94
30.435 -0.32 0.045 +1.38
29.667 -0.13 0.032 +0.22
29.581 -0.07 0.017 +0.08
29.471 -0.02 0.007 0.00
Relaxed:
C2; a 11.942, b 5.543, c 11.045, α 90.0, β 117.5, γ 90.0
Be 2b 0.000 0.491 0.500
Be 2b 0.000 0.990 0.500
V 2a 0.000 0.512 0.000
Br 4c 0.126 0.279 0.943
Br 4c 0.379 0.244 0.814
Br 4c 0.116 0.740 0.664
Br 4c 0.889 0.240 0.555
Be has 4 Br at 2.19 Å; V has 4 Br at 2.28 Å.
By those neighbours, the Be polyhedra share edges with one another and form chains; no two V share an anion. All the bonds between cations and anions together form isolated groups and chains.

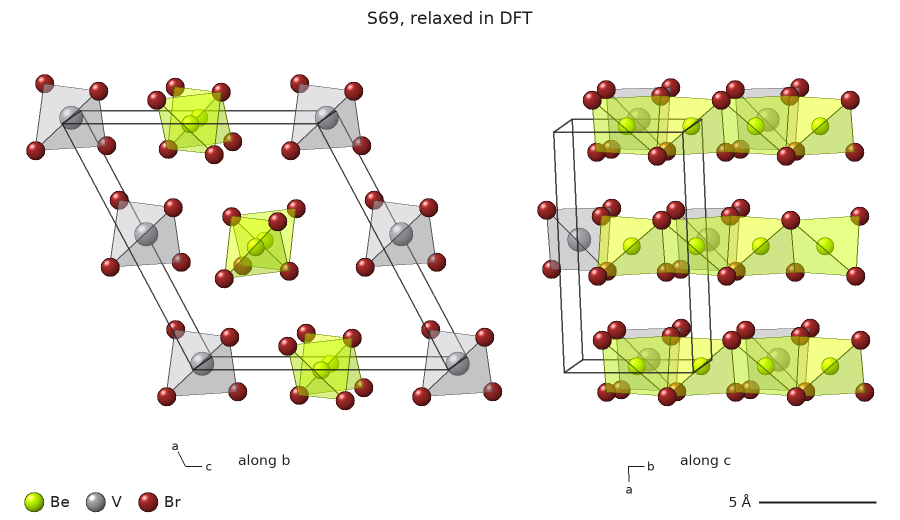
S69, relaxed in DFT, seen along b (left) and along c (right), with its conventional cell outlined. Polyhedra are drawn round Be and V.

Volume 29.47 Å³/atom. Energy +0.5 meV/atom above DFT's lowest, where the learned potential had +3.9 above its own lowest of these.
On the final k-mesh, 5×4×3, the largest force is 0.007 eV/Å.
The gap is 0.33 eV, and the smallest direct one 0.50 eV.
The valence top lies at V_2 in the up spin, and is 66% V d and 33% Br p. Its inverse masses along x, y and z are 0.00, 0.40 and 0.01 per electron mass.
The conduction bottom lies at Y_2 in the up spin, and is 79% V d and 20% Br p. Its inverse masses along x, y and z are 0.27, 0.36 and 0.17 per electron mass.
The net moment's size is 1.00 μB for the 11 atoms, with V 0.97 in the atoms' spheres.
The relaxation and the bands in r²SCAN+rVV10 took 2481 s on 16 CPU cores (AMD EPYC).
The bands nearest the valence top, in eV from it, for the up spin:
Γ: -2.31 -2.04 -2.01 -1.93 -1.86 -1.68 -1.44 -0.22 0.46 1.41 1.42 1.92 4.71 5.06 6.10 6.21
C: -2.25 -2.05 -1.95 -1.83 -1.66 -1.65 -1.51 -0.04 0.48 1.35 1.43 1.83 5.38 6.04 6.19 6.33
C_2: -2.25 -2.05 -1.95 -1.83 -1.66 -1.65 -1.51 -0.04 0.48 1.35 1.43 1.83 5.38 6.04 6.19 6.33
Y_2: -2.25 -2.18 -2.10 -1.85 -1.74 -1.73 -1.44 -0.29 0.34 1.31 1.36 1.83 5.13 5.55 5.80 5.84
M_2: -2.27 -2.23 -2.07 -2.00 -1.74 -1.60 -1.51 -0.25 0.37 1.31 1.35 1.85 5.18 5.74 5.83 5.89
D: -2.09 -2.00 -2.00 -1.76 -1.69 -1.63 -1.52 0.01 0.50 1.35 1.44 1.84 5.57 6.06 6.18 6.40
D_2: -2.09 -2.00 -2.00 -1.76 -1.69 -1.63 -1.52 0.01 0.50 1.35 1.44 1.84 5.57 6.06 6.18 6.40
A: -2.37 -2.17 -2.06 -1.94 -1.82 -1.57 -1.53 -0.24 0.47 1.39 1.41 1.88 5.31 5.52 5.68 6.23
L_2: -2.14 -2.00 -1.91 -1.83 -1.74 -1.54 -1.49 0.01 0.52 1.34 1.45 1.84 5.68 5.88 6.35 6.58
V_2: -2.31 -2.00 -1.90 -1.72 -1.69 -1.59 -1.45 0.02 0.53 1.34 1.46 1.85 5.62 5.80 6.28 6.48
0.1 of the way from Γ to C: -2.29 -2.06 -1.99 -1.94 -1.85 -1.68 -1.45 -0.21 0.46 1.41 1.42 1.92 4.77 5.10 6.09 6.17
0.2 of the way from Γ to C: -2.21 -2.14 -1.97 -1.94 -1.83 -1.68 -1.47 -0.18 0.48 1.40 1.41 1.91 4.94 5.21 6.07 6.08
0.3 of the way from Γ to C: -2.27 -2.11 -2.00 -1.89 -1.79 -1.67 -1.51 -0.14 0.49 1.40 1.40 1.90 5.20 5.38 5.95 6.08
0.4 of the way from Γ to C: -2.39 -2.02 -2.00 -1.86 -1.74 -1.64 -1.56 -0.09 0.51 1.39 1.40 1.89 5.52 5.60 5.85 6.09
0.5 of the way from Γ to C: -2.42 -2.04 -1.88 -1.84 -1.70 -1.62 -1.59 -0.04 0.53 1.37 1.41 1.88 5.78 5.82 5.85 6.13
0.6 of the way from Γ to C: -2.41 -2.04 -1.85 -1.78 -1.67 -1.66 -1.53 -0.01 0.54 1.36 1.43 1.87 5.78 5.93 6.10 6.19
0.7 of the way from Γ to C: -2.38 -2.05 -1.85 -1.71 -1.70 -1.65 -1.50 0.01 0.54 1.35 1.44 1.86 5.80 5.83 6.23 6.35
0.8 of the way from Γ to C: -2.34 -2.06 -1.86 -1.72 -1.70 -1.64 -1.47 0.01 0.53 1.35 1.44 1.85 5.63 5.91 6.28 6.46
0.9 of the way from Γ to C: -2.28 -2.07 -1.88 -1.77 -1.69 -1.64 -1.48 -0.01 0.51 1.35 1.44 1.84 5.48 6.05 6.24 6.40
0.1 of the way from C_2 to Y_2: -2.25 -2.02 -2.01 -1.86 -1.68 -1.61 -1.53 -0.07 0.47 1.35 1.41 1.83 5.34 5.90 6.24 6.28
0.2 of the way from C_2 to Y_2: -2.25 -2.08 -1.98 -1.89 -1.71 -1.58 -1.56 -0.10 0.45 1.35 1.40 1.83 5.32 5.76 6.21 6.24
0.3 of the way from C_2 to Y_2: -2.26 -2.15 -1.94 -1.93 -1.73 -1.59 -1.55 -0.13 0.43 1.35 1.38 1.82 5.31 5.62 6.14 6.21
0.4 of the way from C_2 to Y_2: -2.25 -2.23 -1.97 -1.89 -1.75 -1.63 -1.52 -0.16 0.41 1.35 1.37 1.82 5.32 5.50 6.08 6.17
0.5 of the way from C_2 to Y_2: -2.29 -2.24 -2.00 -1.85 -1.77 -1.66 -1.50 -0.19 0.39 1.35 1.35 1.82 5.34 5.39 6.01 6.12
0.6 of the way from C_2 to Y_2: -2.32 -2.23 -2.03 -1.81 -1.80 -1.68 -1.48 -0.22 0.38 1.34 1.35 1.83 5.30 5.37 5.95 6.05
0.7 of the way from C_2 to Y_2: -2.29 -2.21 -2.06 -1.82 -1.78 -1.70 -1.46 -0.25 0.36 1.32 1.35 1.83 5.23 5.42 5.91 5.98
0.8 of the way from C_2 to Y_2: -2.27 -2.19 -2.08 -1.84 -1.76 -1.72 -1.45 -0.27 0.35 1.31 1.36 1.83 5.17 5.47 5.87 5.90
0.9 of the way from C_2 to Y_2: -2.26 -2.18 -2.09 -1.85 -1.75 -1.73 -1.44 -0.28 0.34 1.31 1.36 1.83 5.14 5.53 5.83 5.85
0.1 of the way from Y_2 to Γ: -2.25 -2.18 -2.09 -1.85 -1.75 -1.74 -1.43 -0.28 0.34 1.31 1.36 1.83 5.15 5.58 5.81 5.82
0.2 of the way from Y_2 to Γ: -2.23 -2.16 -2.07 -1.86 -1.79 -1.75 -1.43 -0.28 0.35 1.31 1.36 1.84 5.21 5.65 5.75 5.84
0.3 of the way from Y_2 to Γ: -2.21 -2.13 -2.05 -1.87 -1.85 -1.77 -1.42 -0.26 0.37 1.31 1.38 1.85 5.30 5.65 5.78 5.90
0.4 of the way from Y_2 to Γ: -2.19 -2.09 -2.03 -1.92 -1.88 -1.78 -1.42 -0.25 0.39 1.32 1.39 1.87 5.41 5.53 5.89 5.93
0.5 of the way from Y_2 to Γ: -2.16 -2.05 -2.02 -1.95 -1.89 -1.79 -1.41 -0.24 0.41 1.33 1.40 1.88 5.39 5.53 5.61 6.02
0.6 of the way from Y_2 to Γ: -2.14 -2.11 -1.98 -1.94 -1.89 -1.79 -1.42 -0.23 0.42 1.34 1.41 1.90 5.24 5.35 5.66 6.09
0.7 of the way from Y_2 to Γ: -2.18 -2.11 -1.96 -1.94 -1.87 -1.77 -1.42 -0.22 0.44 1.36 1.42 1.91 5.04 5.21 5.80 6.14
0.8 of the way from Y_2 to Γ: -2.24 -2.08 -1.97 -1.93 -1.86 -1.73 -1.43 -0.22 0.45 1.38 1.42 1.92 4.86 5.13 5.93 6.18
0.9 of the way from Y_2 to Γ: -2.29 -2.05 -1.99 -1.93 -1.86 -1.69 -1.44 -0.22 0.46 1.40 1.42 1.92 4.75 5.08 6.04 6.21
0.1 of the way from Γ to M_2: -2.30 -2.04 -2.01 -1.93 -1.85 -1.70 -1.44 -0.22 0.46 1.40 1.43 1.92 4.74 5.08 6.05 6.21
0.2 of the way from Γ to M_2: -2.27 -2.04 -2.02 -1.95 -1.83 -1.75 -1.44 -0.22 0.45 1.38 1.43 1.91 4.83 5.12 5.93 6.18
0.3 of the way from Γ to M_2: -2.23 -2.05 -2.02 -1.96 -1.84 -1.78 -1.43 -0.22 0.44 1.37 1.43 1.91 4.97 5.20 5.80 6.15
0.4 of the way from Γ to M_2: -2.20 -2.07 -2.02 -1.97 -1.90 -1.76 -1.44 -0.22 0.43 1.35 1.42 1.90 5.15 5.31 5.65 6.09
0.5 of the way from Γ to M_2: -2.20 -2.10 -1.99 -1.98 -1.96 -1.73 -1.44 -0.22 0.41 1.33 1.41 1.89 5.33 5.46 5.52 6.03
0.6 of the way from Γ to M_2: -2.24 -2.12 -2.02 -1.99 -1.91 -1.70 -1.46 -0.23 0.40 1.32 1.39 1.88 5.40 5.49 5.66 5.96
0.7 of the way from Γ to M_2: -2.26 -2.15 -2.05 -1.99 -1.85 -1.67 -1.47 -0.24 0.39 1.31 1.38 1.87 5.31 5.62 5.84 5.90
0.8 of the way from Γ to M_2: -2.26 -2.19 -2.06 -2.00 -1.79 -1.64 -1.49 -0.24 0.38 1.31 1.37 1.86 5.24 5.72 5.84 5.88
0.9 of the way from Γ to M_2: -2.27 -2.22 -2.06 -2.00 -1.75 -1.61 -1.50 -0.25 0.37 1.31 1.36 1.86 5.20 5.74 5.84 5.88
0.1 of the way from M_2 to D: -2.27 -2.23 -2.06 -2.00 -1.74 -1.60 -1.52 -0.25 0.37 1.31 1.35 1.85 5.19 5.70 5.86 5.90
0.2 of the way from M_2 to D: -2.29 -2.22 -2.04 -2.00 -1.72 -1.61 -1.53 -0.23 0.38 1.32 1.35 1.85 5.24 5.63 5.91 5.91
0.3 of the way from M_2 to D: -2.29 -2.22 -2.00 -2.00 -1.70 -1.62 -1.55 -0.21 0.39 1.33 1.36 1.85 5.30 5.55 5.93 5.96
0.4 of the way from M_2 to D: -2.25 -2.22 -1.99 -1.96 -1.68 -1.63 -1.58 -0.17 0.40 1.35 1.36 1.85 5.39 5.48 5.97 6.03
0.5 of the way from M_2 to D: -2.21 -2.17 -1.98 -1.91 -1.66 -1.64 -1.60 -0.14 0.42 1.36 1.37 1.85 5.43 5.51 6.01 6.11
0.6 of the way from M_2 to D: -2.20 -2.10 -1.95 -1.89 -1.67 -1.65 -1.60 -0.10 0.43 1.36 1.39 1.85 5.40 5.65 6.05 6.18
0.7 of the way from M_2 to D: -2.18 -2.05 -1.90 -1.88 -1.69 -1.66 -1.58 -0.07 0.45 1.36 1.40 1.84 5.40 5.80 6.11 6.24
0.8 of the way from M_2 to D: -2.15 -2.02 -1.91 -1.83 -1.69 -1.65 -1.56 -0.04 0.47 1.36 1.42 1.84 5.43 5.96 6.17 6.24
0.9 of the way from M_2 to D: -2.12 -2.01 -1.96 -1.79 -1.68 -1.64 -1.53 -0.01 0.49 1.35 1.43 1.84 5.48 6.09 6.17 6.27
0.1 of the way from D_2 to A: -2.13 -1.99 -1.99 -1.75 -1.70 -1.61 -1.50 0.02 0.52 1.35 1.44 1.84 5.73 5.93 6.22 6.53
0.2 of the way from D_2 to A: -2.20 -1.98 -1.94 -1.75 -1.71 -1.62 -1.50 0.02 0.53 1.36 1.44 1.85 5.81 5.95 6.21 6.44
0.3 of the way from D_2 to A: -2.27 -1.98 -1.91 -1.77 -1.73 -1.64 -1.52 0.00 0.54 1.36 1.43 1.86 5.75 6.12 6.20 6.23
0.4 of the way from D_2 to A: -2.33 -1.97 -1.91 -1.81 -1.72 -1.66 -1.55 -0.03 0.54 1.36 1.43 1.86 5.72 5.93 6.12 6.35
0.5 of the way from D_2 to A: -2.38 -1.97 -1.95 -1.87 -1.70 -1.66 -1.58 -0.07 0.53 1.37 1.43 1.87 5.72 5.73 6.01 6.24
0.6 of the way from D_2 to A: -2.40 -2.00 -1.97 -1.94 -1.71 -1.64 -1.59 -0.12 0.52 1.38 1.42 1.88 5.57 5.74 5.91 6.08
0.7 of the way from D_2 to A: -2.36 -2.05 -2.04 -1.94 -1.74 -1.62 -1.58 -0.16 0.50 1.38 1.42 1.88 5.45 5.70 5.81 6.03
0.8 of the way from D_2 to A: -2.33 -2.10 -2.07 -1.94 -1.78 -1.59 -1.55 -0.20 0.49 1.39 1.42 1.88 5.37 5.61 5.74 6.12
0.9 of the way from D_2 to A: -2.35 -2.15 -2.06 -1.94 -1.81 -1.57 -1.54 -0.23 0.48 1.39 1.41 1.88 5.33 5.54 5.70 6.23
0.1 of the way from A to Γ: -2.38 -2.16 -2.06 -1.94 -1.82 -1.58 -1.52 -0.24 0.47 1.39 1.41 1.88 5.30 5.45 5.75 6.23
0.2 of the way from A to Γ: -2.38 -2.13 -2.07 -1.93 -1.83 -1.60 -1.51 -0.24 0.47 1.39 1.41 1.88 5.28 5.33 5.85 6.24
0.3 of the way from A to Γ: -2.36 -2.11 -2.06 -1.92 -1.84 -1.62 -1.49 -0.23 0.47 1.40 1.41 1.88 5.20 5.25 5.94 6.25
0.4 of the way from A to Γ: -2.33 -2.11 -2.03 -1.92 -1.85 -1.64 -1.48 -0.23 0.47 1.40 1.41 1.89 5.08 5.21 6.00 6.27
0.5 of the way from A to Γ: -2.31 -2.12 -2.00 -1.91 -1.87 -1.66 -1.47 -0.23 0.47 1.40 1.42 1.90 4.98 5.17 6.04 6.27
0.6 of the way from A to Γ: -2.30 -2.11 -1.97 -1.91 -1.88 -1.67 -1.46 -0.23 0.46 1.41 1.42 1.91 4.88 5.14 6.07 6.25
0.7 of the way from A to Γ: -2.29 -2.10 -1.95 -1.92 -1.88 -1.67 -1.45 -0.22 0.46 1.41 1.42 1.91 4.81 5.11 6.08 6.24
0.8 of the way from A to Γ: -2.30 -2.08 -1.96 -1.93 -1.87 -1.68 -1.45 -0.22 0.46 1.41 1.42 1.92 4.75 5.08 6.09 6.22
0.9 of the way from A to Γ: -2.31 -2.06 -1.99 -1.93 -1.86 -1.68 -1.45 -0.22 0.46 1.41 1.42 1.92 4.72 5.07 6.09 6.22
0.1 of the way from L_2 to Γ: -2.16 -2.00 -1.90 -1.83 -1.74 -1.55 -1.50 0.01 0.52 1.34 1.45 1.85 5.65 5.93 6.32 6.49
0.2 of the way from L_2 to Γ: -2.21 -2.01 -1.87 -1.84 -1.74 -1.57 -1.52 -0.01 0.52 1.34 1.45 1.85 5.61 6.01 6.21 6.38
0.3 of the way from L_2 to Γ: -2.27 -2.02 -1.87 -1.83 -1.75 -1.60 -1.55 -0.03 0.52 1.34 1.44 1.86 5.61 6.02 6.04 6.23
0.4 of the way from L_2 to Γ: -2.33 -2.03 -1.88 -1.85 -1.75 -1.63 -1.57 -0.06 0.51 1.35 1.44 1.87 5.63 5.84 5.94 6.08
0.5 of the way from L_2 to Γ: -2.37 -2.06 -1.91 -1.86 -1.77 -1.67 -1.55 -0.09 0.50 1.35 1.43 1.88 5.60 5.67 5.75 6.08
0.6 of the way from L_2 to Γ: -2.32 -2.10 -1.95 -1.88 -1.79 -1.71 -1.51 -0.13 0.49 1.36 1.43 1.89 5.37 5.46 5.82 6.09
0.7 of the way from L_2 to Γ: -2.21 -2.16 -1.97 -1.91 -1.81 -1.71 -1.48 -0.17 0.48 1.38 1.43 1.90 5.11 5.30 5.93 6.10
0.8 of the way from L_2 to Γ: -2.24 -2.11 -1.97 -1.94 -1.83 -1.70 -1.46 -0.19 0.47 1.39 1.42 1.91 4.90 5.17 6.03 6.14
0.9 of the way from L_2 to Γ: -2.29 -2.06 -1.99 -1.94 -1.85 -1.69 -1.45 -0.21 0.46 1.41 1.42 1.92 4.75 5.09 6.08 6.19
0.1 of the way from Γ to V_2: -2.29 -2.06 -1.99 -1.93 -1.85 -1.68 -1.45 -0.21 0.46 1.41 1.42 1.92 4.75 5.09 6.08 6.19
0.2 of the way from Γ to V_2: -2.24 -2.11 -1.97 -1.95 -1.84 -1.69 -1.46 -0.19 0.47 1.39 1.42 1.92 4.89 5.17 6.01 6.15
0.3 of the way from Γ to V_2: -2.20 -2.17 -1.97 -1.92 -1.82 -1.70 -1.48 -0.16 0.48 1.37 1.43 1.91 5.10 5.29 5.91 6.13
0.4 of the way from Γ to V_2: -2.31 -2.11 -1.97 -1.89 -1.79 -1.69 -1.50 -0.13 0.49 1.36 1.43 1.90 5.35 5.47 5.81 6.13
0.5 of the way from Γ to V_2: -2.39 -2.07 -1.94 -1.86 -1.77 -1.68 -1.52 -0.09 0.50 1.34 1.44 1.88 5.62 5.67 5.74 6.14
0.6 of the way from Γ to V_2: -2.37 -2.06 -1.92 -1.81 -1.74 -1.67 -1.52 -0.05 0.51 1.34 1.44 1.87 5.66 5.86 5.94 6.12
0.7 of the way from Γ to V_2: -2.35 -2.04 -1.91 -1.76 -1.71 -1.66 -1.50 -0.02 0.52 1.34 1.45 1.86 5.63 6.05 6.08 6.17
0.8 of the way from Γ to V_2: -2.32 -2.03 -1.90 -1.74 -1.70 -1.63 -1.47 0.00 0.52 1.34 1.46 1.85 5.61 5.94 6.22 6.32
0.9 of the way from Γ to V_2: -2.31 -2.01 -1.90 -1.73 -1.69 -1.60 -1.46 0.01 0.53 1.34 1.46 1.85 5.61 5.84 6.26 6.43
The bands nearest the valence top, in eV from it, for the down spin:
Γ: -2.28 -2.26 -2.00 -2.00 -1.95 -1.84 -1.68 -1.45 1.29 1.99 1.99 2.09 2.39 4.74 5.09 6.10
C: -2.45 -2.16 -2.04 -1.95 -1.83 -1.66 -1.66 -1.51 1.30 1.95 2.03 2.04 2.41 5.39 6.04 6.20
C_2: -2.45 -2.16 -2.04 -1.95 -1.83 -1.66 -1.66 -1.51 1.30 1.95 2.03 2.04 2.41 5.39 6.04 6.20
Y_2: -2.44 -2.23 -2.14 -2.10 -1.83 -1.77 -1.74 -1.44 1.18 1.89 1.99 2.00 2.31 5.14 5.58 5.81
M_2: -2.26 -2.23 -2.20 -2.05 -1.92 -1.75 -1.63 -1.51 1.19 1.89 1.97 2.04 2.34 5.19 5.74 5.84
D: -2.38 -2.08 -2.00 -1.99 -1.75 -1.70 -1.63 -1.51 1.32 1.95 2.03 2.05 2.43 5.57 6.07 6.19
D_2: -2.38 -2.08 -2.00 -1.99 -1.75 -1.70 -1.63 -1.51 1.32 1.95 2.03 2.05 2.43 5.57 6.07 6.19
A: -2.34 -2.33 -2.15 -2.05 -1.96 -1.81 -1.57 -1.54 1.30 1.95 1.98 2.06 2.38 5.32 5.52 5.74
L_2: -2.41 -2.16 -1.98 -1.91 -1.83 -1.73 -1.55 -1.48 1.33 1.95 2.01 2.07 2.44 5.69 5.89 6.35
V_2: -2.38 -2.28 -1.97 -1.90 -1.73 -1.68 -1.62 -1.44 1.33 1.95 2.02 2.08 2.44 5.63 5.82 6.29
0.1 of the way from Γ to C: -2.29 -2.25 -2.02 -1.98 -1.96 -1.84 -1.68 -1.46 1.29 1.99 1.99 2.08 2.39 4.80 5.12 6.09
0.2 of the way from Γ to C: -2.31 -2.19 -2.09 -1.99 -1.94 -1.81 -1.67 -1.48 1.30 1.98 1.99 2.08 2.40 4.97 5.23 6.08
0.3 of the way from Γ to C: -2.35 -2.20 -2.10 -2.00 -1.89 -1.78 -1.66 -1.52 1.32 1.98 1.99 2.07 2.41 5.24 5.39 5.96
0.4 of the way from Γ to C: -2.41 -2.30 -2.00 -2.00 -1.86 -1.74 -1.62 -1.57 1.33 1.97 2.00 2.07 2.42 5.55 5.61 5.86
0.5 of the way from Γ to C: -2.49 -2.31 -2.00 -1.90 -1.83 -1.70 -1.62 -1.57 1.34 1.96 2.02 2.06 2.43 5.79 5.86 5.86
0.6 of the way from Γ to C: -2.46 -2.29 -1.99 -1.86 -1.77 -1.68 -1.66 -1.53 1.35 1.96 2.04 2.05 2.44 5.79 5.96 6.10
0.7 of the way from Γ to C: -2.44 -2.25 -1.99 -1.87 -1.72 -1.70 -1.65 -1.49 1.34 1.95 2.04 2.06 2.44 5.82 5.84 6.23
0.8 of the way from Γ to C: -2.43 -2.21 -2.00 -1.88 -1.73 -1.69 -1.64 -1.48 1.34 1.95 2.04 2.06 2.43 5.65 5.92 6.28
0.9 of the way from Γ to C: -2.44 -2.18 -2.03 -1.90 -1.76 -1.71 -1.64 -1.48 1.32 1.95 2.03 2.06 2.42 5.50 6.06 6.24
0.1 of the way from C_2 to Y_2: -2.46 -2.16 -2.02 -2.01 -1.87 -1.68 -1.62 -1.53 1.28 1.95 2.02 2.02 2.40 5.36 5.90 6.25
0.2 of the way from C_2 to Y_2: -2.44 -2.17 -2.08 -1.99 -1.90 -1.71 -1.59 -1.56 1.26 1.95 2.00 2.02 2.38 5.34 5.76 6.21
0.3 of the way from C_2 to Y_2: -2.39 -2.17 -2.15 -1.95 -1.93 -1.73 -1.60 -1.56 1.25 1.95 1.98 2.02 2.37 5.33 5.63 6.15
0.4 of the way from C_2 to Y_2: -2.35 -2.22 -2.17 -1.97 -1.91 -1.75 -1.63 -1.53 1.23 1.96 1.96 2.02 2.36 5.34 5.50 6.08
0.5 of the way from C_2 to Y_2: -2.31 -2.28 -2.17 -2.00 -1.88 -1.77 -1.67 -1.50 1.22 1.94 1.96 2.02 2.35 5.36 5.40 6.01
0.6 of the way from C_2 to Y_2: -2.34 -2.28 -2.16 -2.03 -1.84 -1.79 -1.69 -1.48 1.20 1.93 1.97 2.02 2.33 5.31 5.39 5.96
0.7 of the way from C_2 to Y_2: -2.38 -2.26 -2.16 -2.06 -1.81 -1.81 -1.71 -1.46 1.19 1.91 1.97 2.01 2.33 5.23 5.44 5.91
0.8 of the way from C_2 to Y_2: -2.41 -2.24 -2.15 -2.08 -1.82 -1.79 -1.73 -1.45 1.18 1.90 1.98 2.01 2.32 5.18 5.50 5.88
0.9 of the way from C_2 to Y_2: -2.43 -2.23 -2.15 -2.09 -1.83 -1.78 -1.74 -1.44 1.18 1.89 1.98 2.01 2.31 5.15 5.55 5.85
0.1 of the way from Y_2 to Γ: -2.44 -2.23 -2.14 -2.09 -1.84 -1.77 -1.75 -1.44 1.18 1.89 1.99 2.01 2.31 5.16 5.61 5.82
0.2 of the way from Y_2 to Γ: -2.44 -2.22 -2.13 -2.07 -1.84 -1.79 -1.78 -1.43 1.19 1.90 1.99 2.01 2.32 5.22 5.68 5.76
0.3 of the way from Y_2 to Γ: -2.45 -2.20 -2.10 -2.05 -1.87 -1.83 -1.79 -1.42 1.20 1.91 2.00 2.02 2.32 5.30 5.66 5.80
0.4 of the way from Y_2 to Γ: -2.44 -2.17 -2.06 -2.02 -1.92 -1.86 -1.79 -1.42 1.22 1.92 2.00 2.03 2.33 5.41 5.54 5.93
0.5 of the way from Y_2 to Γ: -2.41 -2.15 -2.03 -2.00 -1.96 -1.89 -1.79 -1.42 1.24 1.92 2.00 2.05 2.34 5.41 5.53 5.64
0.6 of the way from Y_2 to Γ: -2.38 -2.12 -2.08 -1.97 -1.92 -1.91 -1.79 -1.42 1.26 1.93 2.01 2.06 2.36 5.26 5.38 5.67
0.7 of the way from Y_2 to Γ: -2.35 -2.15 -2.09 -1.95 -1.94 -1.87 -1.77 -1.43 1.27 1.95 2.01 2.07 2.37 5.07 5.24 5.80
0.8 of the way from Y_2 to Γ: -2.33 -2.20 -2.06 -1.96 -1.94 -1.85 -1.73 -1.44 1.28 1.96 2.01 2.08 2.38 4.89 5.15 5.93
0.9 of the way from Y_2 to Γ: -2.30 -2.24 -2.03 -1.98 -1.94 -1.84 -1.69 -1.44 1.29 1.98 2.00 2.08 2.38 4.78 5.10 6.05
0.1 of the way from Γ to M_2: -2.29 -2.25 -2.01 -2.00 -1.95 -1.84 -1.69 -1.44 1.29 1.98 2.00 2.08 2.38 4.77 5.10 6.05
0.2 of the way from Γ to M_2: -2.29 -2.23 -2.02 -2.00 -1.96 -1.82 -1.74 -1.44 1.28 1.96 2.01 2.08 2.38 4.86 5.15 5.94
0.3 of the way from Γ to M_2: -2.29 -2.19 -2.04 -2.00 -1.96 -1.82 -1.78 -1.44 1.27 1.95 2.02 2.07 2.37 5.00 5.22 5.80
0.4 of the way from Γ to M_2: -2.28 -2.16 -2.07 -2.00 -1.97 -1.87 -1.77 -1.44 1.26 1.93 2.02 2.06 2.36 5.18 5.33 5.66
0.5 of the way from Γ to M_2: -2.28 -2.18 -2.08 -1.98 -1.97 -1.90 -1.74 -1.45 1.25 1.92 2.01 2.06 2.35 5.36 5.48 5.53
0.6 of the way from Γ to M_2: -2.27 -2.22 -2.10 -1.99 -1.95 -1.89 -1.71 -1.46 1.23 1.91 2.00 2.05 2.35 5.41 5.51 5.69
0.7 of the way from Γ to M_2: -2.27 -2.24 -2.13 -2.01 -1.94 -1.84 -1.68 -1.47 1.21 1.91 1.99 2.04 2.34 5.32 5.64 5.85
0.8 of the way from Γ to M_2: -2.26 -2.25 -2.16 -2.03 -1.93 -1.80 -1.66 -1.49 1.20 1.90 1.98 2.04 2.34 5.25 5.73 5.84
0.9 of the way from Γ to M_2: -2.26 -2.24 -2.18 -2.04 -1.93 -1.76 -1.64 -1.50 1.19 1.89 1.98 2.04 2.34 5.20 5.75 5.84
0.1 of the way from M_2 to D: -2.27 -2.22 -2.20 -2.04 -1.93 -1.75 -1.63 -1.51 1.19 1.90 1.97 2.04 2.34 5.20 5.70 5.86
0.2 of the way from M_2 to D: -2.29 -2.22 -2.21 -2.02 -1.93 -1.73 -1.64 -1.53 1.20 1.91 1.97 2.04 2.35 5.24 5.63 5.91
0.3 of the way from M_2 to D: -2.31 -2.21 -2.21 -1.98 -1.94 -1.71 -1.64 -1.55 1.21 1.92 1.97 2.04 2.35 5.31 5.55 5.94
0.4 of the way from M_2 to D: -2.33 -2.21 -2.20 -1.95 -1.94 -1.68 -1.65 -1.58 1.22 1.94 1.97 2.04 2.37 5.40 5.49 5.97
0.5 of the way from M_2 to D: -2.37 -2.21 -2.14 -1.95 -1.91 -1.65 -1.65 -1.61 1.23 1.96 1.97 2.04 2.38 5.43 5.52 6.01
0.6 of the way from M_2 to D: -2.39 -2.19 -2.08 -1.92 -1.89 -1.66 -1.65 -1.62 1.25 1.96 1.99 2.04 2.39 5.41 5.66 6.06
0.7 of the way from M_2 to D: -2.40 -2.17 -2.04 -1.89 -1.87 -1.67 -1.66 -1.59 1.27 1.96 2.01 2.04 2.40 5.40 5.81 6.12
0.8 of the way from M_2 to D: -2.42 -2.14 -2.02 -1.91 -1.82 -1.68 -1.66 -1.56 1.28 1.96 2.03 2.03 2.41 5.43 5.97 6.19
0.9 of the way from M_2 to D: -2.41 -2.11 -2.00 -1.96 -1.77 -1.69 -1.64 -1.53 1.30 1.95 2.03 2.04 2.42 5.49 6.11 6.17
0.1 of the way from D_2 to A: -2.35 -2.12 -1.99 -1.98 -1.74 -1.71 -1.61 -1.49 1.33 1.95 2.03 2.06 2.44 5.73 5.94 6.23
0.2 of the way from D_2 to A: -2.32 -2.19 -1.98 -1.95 -1.74 -1.73 -1.61 -1.49 1.34 1.95 2.03 2.06 2.44 5.82 5.96 6.21
0.3 of the way from D_2 to A: -2.31 -2.26 -1.98 -1.92 -1.75 -1.74 -1.63 -1.51 1.35 1.95 2.04 2.05 2.44 5.75 6.13 6.20
0.4 of the way from D_2 to A: -2.33 -2.31 -1.98 -1.93 -1.78 -1.72 -1.64 -1.54 1.35 1.95 2.04 2.05 2.43 5.73 5.94 6.13
0.5 of the way from D_2 to A: -2.37 -2.36 -1.98 -1.96 -1.83 -1.70 -1.64 -1.57 1.34 1.95 2.03 2.05 2.42 5.73 5.75 6.03
0.6 of the way from D_2 to A: -2.41 -2.38 -2.01 -1.98 -1.89 -1.69 -1.63 -1.59 1.33 1.95 2.02 2.06 2.41 5.58 5.75 5.94
0.7 of the way from D_2 to A: -2.43 -2.34 -2.04 -2.01 -1.93 -1.73 -1.61 -1.58 1.32 1.95 2.00 2.06 2.40 5.46 5.71 5.85
0.8 of the way from D_2 to A: -2.41 -2.32 -2.07 -2.06 -1.95 -1.77 -1.59 -1.56 1.31 1.96 1.99 2.06 2.39 5.38 5.62 5.79
0.9 of the way from D_2 to A: -2.36 -2.33 -2.12 -2.05 -1.95 -1.80 -1.57 -1.54 1.30 1.96 1.99 2.06 2.38 5.33 5.54 5.75
0.1 of the way from A to Γ: -2.34 -2.33 -2.14 -2.05 -1.95 -1.81 -1.58 -1.53 1.30 1.96 1.98 2.06 2.38 5.31 5.46 5.79
0.2 of the way from A to Γ: -2.35 -2.31 -2.12 -2.06 -1.95 -1.82 -1.60 -1.51 1.30 1.96 1.98 2.06 2.38 5.29 5.35 5.88
0.3 of the way from A to Γ: -2.35 -2.30 -2.09 -2.06 -1.94 -1.82 -1.61 -1.50 1.30 1.96 1.99 2.06 2.38 5.22 5.26 5.96
0.4 of the way from A to Γ: -2.34 -2.28 -2.09 -2.03 -1.93 -1.84 -1.63 -1.48 1.30 1.97 1.99 2.06 2.38 5.11 5.23 6.02
0.5 of the way from A to Γ: -2.34 -2.27 -2.09 -2.00 -1.92 -1.85 -1.65 -1.47 1.30 1.97 1.99 2.07 2.38 5.00 5.19 6.05
0.6 of the way from A to Γ: -2.33 -2.25 -2.09 -1.98 -1.90 -1.87 -1.66 -1.46 1.29 1.98 1.99 2.07 2.38 4.91 5.16 6.07
0.7 of the way from A to Γ: -2.31 -2.25 -2.08 -1.97 -1.91 -1.87 -1.67 -1.46 1.29 1.98 1.99 2.08 2.38 4.84 5.13 6.08
0.8 of the way from A to Γ: -2.30 -2.25 -2.06 -1.96 -1.93 -1.86 -1.67 -1.45 1.29 1.98 1.99 2.08 2.39 4.78 5.11 6.09
0.9 of the way from A to Γ: -2.29 -2.26 -2.03 -1.97 -1.94 -1.85 -1.67 -1.45 1.29 1.99 1.99 2.09 2.39 4.75 5.09 6.10
0.1 of the way from L_2 to Γ: -2.41 -2.16 -1.99 -1.89 -1.83 -1.73 -1.56 -1.49 1.33 1.95 2.01 2.07 2.44 5.66 5.94 6.33
0.2 of the way from L_2 to Γ: -2.42 -2.19 -2.02 -1.86 -1.83 -1.73 -1.58 -1.51 1.33 1.95 2.02 2.07 2.44 5.62 6.02 6.22
0.3 of the way from L_2 to Γ: -2.42 -2.23 -2.03 -1.86 -1.81 -1.73 -1.61 -1.54 1.32 1.95 2.02 2.06 2.43 5.61 6.04 6.05
0.4 of the way from L_2 to Γ: -2.41 -2.28 -2.05 -1.88 -1.83 -1.74 -1.63 -1.57 1.32 1.95 2.03 2.06 2.42 5.64 5.85 5.97
0.5 of the way from L_2 to Γ: -2.39 -2.29 -2.07 -1.91 -1.85 -1.75 -1.66 -1.55 1.32 1.95 2.02 2.06 2.41 5.62 5.69 5.76
0.6 of the way from L_2 to Γ: -2.35 -2.25 -2.10 -1.96 -1.87 -1.78 -1.69 -1.52 1.31 1.95 2.02 2.06 2.41 5.40 5.48 5.83
0.7 of the way from L_2 to Γ: -2.32 -2.18 -2.13 -1.98 -1.90 -1.80 -1.70 -1.49 1.30 1.96 2.01 2.07 2.40 5.14 5.32 5.94
0.8 of the way from L_2 to Γ: -2.30 -2.21 -2.07 -1.98 -1.94 -1.82 -1.69 -1.47 1.30 1.97 2.00 2.08 2.39 4.93 5.19 6.03
0.9 of the way from L_2 to Γ: -2.29 -2.25 -2.02 -1.98 -1.96 -1.84 -1.68 -1.45 1.29 1.98 2.00 2.08 2.39 4.79 5.11 6.08
0.1 of the way from Γ to V_2: -2.29 -2.25 -2.02 -1.98 -1.95 -1.84 -1.68 -1.45 1.29 1.98 2.00 2.08 2.39 4.79 5.11 6.08
0.2 of the way from Γ to V_2: -2.30 -2.21 -2.07 -1.98 -1.95 -1.83 -1.69 -1.46 1.30 1.97 2.00 2.08 2.39 4.92 5.19 6.02
0.3 of the way from Γ to V_2: -2.32 -2.16 -2.15 -1.98 -1.91 -1.81 -1.69 -1.48 1.30 1.96 2.00 2.08 2.40 5.13 5.31 5.92
0.4 of the way from Γ to V_2: -2.35 -2.26 -2.10 -1.96 -1.88 -1.79 -1.68 -1.51 1.31 1.95 2.01 2.07 2.41 5.38 5.48 5.82
0.5 of the way from Γ to V_2: -2.40 -2.31 -2.07 -1.93 -1.85 -1.77 -1.66 -1.52 1.32 1.95 2.02 2.06 2.42 5.64 5.69 5.75
0.6 of the way from Γ to V_2: -2.41 -2.30 -2.05 -1.90 -1.81 -1.74 -1.66 -1.52 1.32 1.95 2.02 2.06 2.42 5.67 5.87 5.97
0.7 of the way from Γ to V_2: -2.39 -2.28 -2.03 -1.88 -1.75 -1.72 -1.66 -1.49 1.33 1.95 2.02 2.06 2.43 5.63 6.07 6.08
0.8 of the way from Γ to V_2: -2.37 -2.28 -2.01 -1.88 -1.73 -1.70 -1.65 -1.46 1.33 1.95 2.02 2.07 2.44 5.62 5.95 6.22
0.9 of the way from Γ to V_2: -2.37 -2.28 -1.98 -1.89 -1.73 -1.68 -1.63 -1.45 1.33 1.95 2.02 2.08 2.44 5.62 5.86 6.27
The density of states per eV and atom, smeared by 0.1 eV, against the energy in eV from the valence top. An orbital's share counts only what lies in the atoms' spheres. Energies with no states are left out. Columns: total, Be s, Be p, V d, Br p, Br d, up, down.
-5.6: 0.15 0.02 0.00 0.00 0.06 0.00 0.07 0.07
-5.4: 1.06 0.13 0.02 0.00 0.44 0.01 0.53 0.53
-5.2: 0.54 0.07 0.01 0.00 0.23 0.00 0.27 0.27
-5.0: 0.11 0.01 0.00 0.00 0.05 0.00 0.05 0.05
-4.8: 0.16 0.00 0.02 0.00 0.07 0.00 0.08 0.08
-4.6: 0.50 0.00 0.03 0.00 0.23 0.00 0.26 0.24
-4.4: 0.96 0.01 0.04 0.01 0.45 0.00 0.52 0.45
-4.2: 0.83 0.00 0.03 0.01 0.40 0.00 0.39 0.44
-4.0: 0.74 0.00 0.03 0.05 0.35 0.00 0.44 0.30
-3.8: 1.42 0.00 0.02 0.15 0.69 0.01 0.81 0.61
-3.6: 1.70 0.00 0.03 0.17 0.84 0.01 0.80 0.89
-3.4: 1.24 0.00 0.03 0.11 0.61 0.00 0.64 0.60
-3.2: 1.19 0.00 0.02 0.09 0.59 0.00 0.55 0.64
-3.0: 1.40 0.00 0.03 0.08 0.73 0.00 0.69 0.71
-2.8: 1.20 0.00 0.04 0.05 0.65 0.00 0.60 0.60
-2.6: 1.22 0.00 0.03 0.04 0.68 0.00 0.63 0.59
-2.4: 1.21 0.00 0.02 0.04 0.70 0.00 0.54 0.67
-2.2: 1.11 0.00 0.01 0.02 0.66 0.00 0.51 0.60
-2.0: 1.53 0.00 0.01 0.02 0.94 0.00 0.76 0.77
-1.8: 1.70 0.00 0.01 0.02 1.08 0.00 0.84 0.86
-1.6: 1.37 0.00 0.00 0.01 0.90 0.00 0.68 0.69
-1.4: 0.47 0.00 0.00 0.00 0.31 0.00 0.23 0.23
-1.2: 0.01 0.00 0.00 0.00 0.01 0.00 0.01 0.01
-0.4: 0.03 0.00 0.00 0.02 0.01 0.00 0.03 0.00
-0.2: 0.21 0.00 0.00 0.12 0.05 0.00 0.21 0.00
0.0: 0.20 0.00 0.00 0.11 0.05 0.00 0.20 0.00
0.2: 0.04 0.00 0.00 0.02 0.01 0.00 0.04 0.00
0.4: 0.26 0.00 0.00 0.16 0.05 0.00 0.26 0.00
0.6: 0.17 0.00 0.00 0.10 0.03 0.00 0.17 0.00
1.0: 0.01 0.00 0.00 0.01 0.00 0.00 0.00 0.01
1.2: 0.41 0.00 0.00 0.25 0.06 0.01 0.17 0.24
1.4: 0.84 0.00 0.00 0.49 0.16 0.01 0.64 0.20
1.6: 0.12 0.00 0.00 0.06 0.02 0.00 0.11 0.01
1.8: 0.49 0.00 0.00 0.29 0.08 0.01 0.30 0.19
2.0: 1.11 0.00 0.00 0.66 0.17 0.02 0.14 0.98
2.2: 0.26 0.00 0.00 0.16 0.04 0.01 0.00 0.26
2.4: 0.34 0.00 0.00 0.23 0.03 0.01 0.00 0.34
2.6: 0.05 0.00 0.00 0.04 0.01 0.00 0.00 0.05
4.6: 0.01 0.00 0.00 0.00 0.00 0.00 0.00 0.00
4.8: 0.01 0.00 0.00 0.00 0.00 0.00 0.00 0.01
5.0: 0.03 0.00 0.00 0.00 0.00 0.00 0.01 0.01
5.2: 0.13 0.00 0.01 0.00 0.01 0.01 0.07 0.06
5.4: 0.50 0.03 0.04 0.00 0.03 0.04 0.25 0.24
5.6: 0.69 0.05 0.06 0.00 0.05 0.06 0.34 0.35
5.8: 0.53 0.05 0.04 0.00 0.05 0.05 0.26 0.26
6.0: 0.76 0.07 0.08 0.00 0.07 0.07 0.38 0.38
6.2: 0.83 0.05 0.10 0.00 0.07 0.07 0.41 0.42
6.4: 0.60 0.03 0.06 0.00 0.06 0.05 0.30 0.30
6.6: 0.71 0.04 0.06 0.00 0.08 0.06 0.35 0.35
6.8: 0.63 0.03 0.07 0.00 0.06 0.06 0.32 0.31
7.0: 0.49 0.02 0.05 0.01 0.04 0.05 0.25 0.24
7.2: 0.64 0.01 0.07 0.01 0.05 0.07 0.33 0.31
7.4: 0.86 0.01 0.12 0.01 0.07 0.10 0.43 0.43
7.6: 1.01 0.01 0.14 0.02 0.09 0.12 0.52 0.49
7.8: 0.91 0.01 0.09 0.02 0.08 0.10 0.46 0.45
8.0: 0.86 0.01 0.08 0.02 0.07 0.10 0.43 0.44
8.2: 0.85 0.01 0.06 0.02 0.07 0.10 0.42 0.43
8.4: 0.76 0.01 0.05 0.01 0.07 0.09 0.37 0.39
8.6: 0.81 0.01 0.04 0.01 0.08 0.10 0.41 0.40
8.8: 0.86 0.01 0.03 0.01 0.08 0.11 0.43 0.43
9.0: 0.85 0.01 0.03 0.01 0.09 0.11 0.44 0.40
9.2: 0.96 0.01 0.03 0.02 0.09 0.13 0.47 0.48
9.4: 0.89 0.00 0.03 0.01 0.08 0.12 0.43 0.46
9.6: 0.81 0.00 0.02 0.01 0.08 0.11 0.41 0.40
9.8: 0.89 0.00 0.03 0.01 0.08 0.13 0.45 0.44

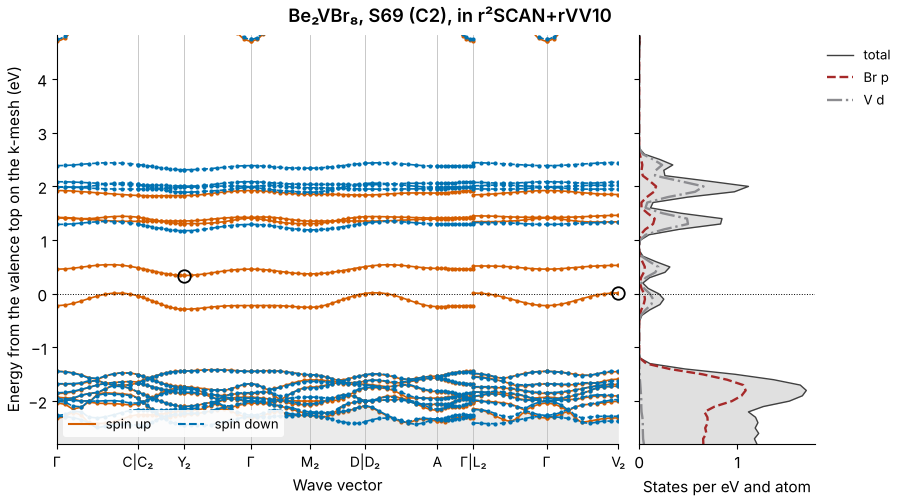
Bands and density of states of S69, in its cell of 11 atoms. The gap is 0.33 eV and indirect. The valence top lies at V₂ with most weight on V d, and the conduction bottom at Y₂ with most on V d. Dots are calculated levels and lines join them in order of energy; only 16 bands round the valence top were kept for each spin, and any others lie in the grey areas. Rings mark the band edges.

S7, an ordered state, has 44 atoms in the cell that was calculated.
Its relaxation, from the learned potential's structure, with the volume in Å³/atom, the pressure in GPa, the largest force in eV/Å and the energy in meV/atom above the last step's:
26.261 +0.80 0.179 +1.27
26.789 +0.51 0.176 +0.83
26.778 +0.01 0.021 0.00
Relaxed:
P1; a 6.261, b 7.567, c 24.959, α 85.9, β 87.5, γ 89.9
Be 0.708 0.844 0.782
Be 0.208 0.615 0.782
Be 0.877 0.130 0.718
Be 0.376 0.360 0.718
Be 0.398 0.478 0.281
Be 0.898 0.248 0.282
Be 0.565 0.764 0.217
Be 0.065 0.993 0.217
V 0.753 0.957 0.499
V 0.655 0.276 0.999
V 0.141 0.578 0.001
V 0.267 0.655 0.501
Br 0.017 0.792 0.941
Br 0.105 0.437 0.561
Br 0.608 0.136 0.562
Br 0.235 0.618 0.694
Br 0.850 0.090 0.806
Br 0.735 0.885 0.694
Br 0.514 0.087 0.938
Br 0.349 0.358 0.806
Br 0.932 0.704 0.447
Br 0.982 0.330 0.943
Br 0.088 0.908 0.553
Br 0.493 0.555 0.948
Br 0.709 0.366 0.686
Br 0.209 0.139 0.686
Br 0.874 0.607 0.813
Br 0.376 0.835 0.815
Br 0.916 0.177 0.440
Br 0.780 0.065 0.061
Br 0.285 0.765 0.062
Br 0.925 0.252 0.194
Br 0.539 0.724 0.305
Br 0.424 0.518 0.193
Br 0.413 0.475 0.439
Br 0.039 0.991 0.305
Br 0.302 0.298 0.053
Br 0.575 0.680 0.558
Br 0.814 0.523 0.058
Br 0.445 0.932 0.443
Br 0.397 0.000 0.185
Br 0.897 0.774 0.185
Br 0.565 0.243 0.313
Br 0.066 0.469 0.314
Be has 4 Br at 2.18–2.20 Å; V has 6 Br at 2.29–2.69 Å.
By those neighbours, the Be polyhedra share corners and edges with one another and form sheets; the V polyhedra share edges with one another and form chains. All the bonds between cations and anions together form chains and sheets.

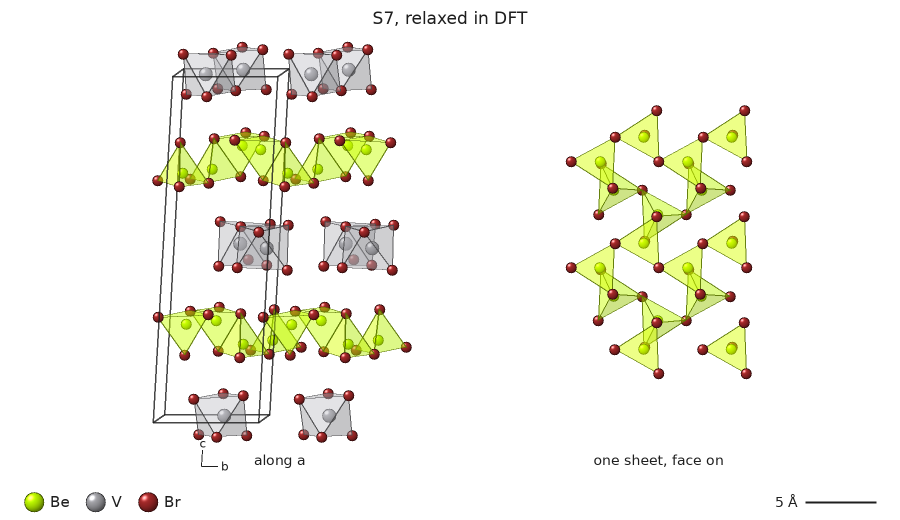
S7, relaxed in DFT, seen along a (left) and as one sheet, face on (right), with its conventional cell outlined. Polyhedra are drawn round Be and V.

Volume 26.78 Å³/atom. Energy +0.8 meV/atom above DFT's lowest, where the learned potential had +0.9 above its own lowest of these.
On the final k-mesh, 4×3×1, the largest force is 0.032 eV/Å.
The gap is 0.49 eV, and the smallest direct one 0.50 eV.
The valence top lies at k = (0.250, 0.333, 0.000) in the calculated cell's axes in the up spin, and is 63% V d and 36% Br p. Its inverse masses along x, y and z are 0.60, -0.01 and 0.02 per electron mass.
The conduction bottom lies at k = (0.000, 0.333, 0.000) in the calculated cell's axes in the up spin, and is 77% V d and 22% Br p. Its inverse masses along x, y and z are 0.33, 0.08 and 0.01 per electron mass.
The net moment's size is 4.00 μB for the 44 atoms, with V 1.09 and Br -0.11 to 0.00 in the atoms' spheres.
The relaxation and the bands in r²SCAN+rVV10 took 6636 s on 16 CPU cores (AMD EPYC).
The density of states per eV and atom, smeared by 0.1 eV, against the energy in eV from the valence top. An orbital's share counts only what lies in the atoms' spheres. Energies with no states are left out. Columns: total, Be s, Be p, V d, Br p, Br d, up, down.
-5.6: 0.01 0.00 0.00 0.00 0.00 0.00 0.00 0.00
-5.4: 0.11 0.02 0.00 0.00 0.04 0.00 0.05 0.05
-5.2: 0.36 0.05 0.01 0.00 0.15 0.00 0.18 0.18
-5.0: 0.50 0.06 0.01 0.00 0.21 0.00 0.25 0.25
-4.8: 0.57 0.05 0.01 0.00 0.24 0.00 0.30 0.26
-4.6: 0.52 0.02 0.01 0.01 0.23 0.00 0.27 0.25
-4.4: 0.49 0.01 0.01 0.01 0.22 0.00 0.24 0.25
-4.2: 0.65 0.01 0.03 0.01 0.29 0.00 0.32 0.32
-4.0: 0.74 0.00 0.03 0.03 0.34 0.00 0.40 0.35
-3.8: 1.00 0.00 0.02 0.06 0.46 0.00 0.55 0.46
-3.6: 1.15 0.01 0.03 0.08 0.54 0.00 0.57 0.58
-3.4: 1.19 0.01 0.04 0.07 0.58 0.01 0.58 0.62
-3.2: 0.95 0.00 0.03 0.06 0.46 0.00 0.46 0.48
-3.0: 0.93 0.00 0.03 0.07 0.46 0.00 0.46 0.47
-2.8: 0.92 0.00 0.02 0.07 0.47 0.00 0.46 0.47
-2.6: 0.94 0.00 0.03 0.05 0.49 0.00 0.47 0.47
-2.4: 1.11 0.00 0.03 0.05 0.60 0.00 0.56 0.56
-2.2: 1.22 0.00 0.04 0.05 0.67 0.00 0.62 0.60
-2.0: 1.04 0.00 0.02 0.04 0.59 0.00 0.52 0.52
-1.8: 1.17 0.00 0.02 0.05 0.68 0.00 0.62 0.55
-1.6: 1.15 0.00 0.01 0.03 0.69 0.00 0.52 0.64
-1.4: 1.12 0.00 0.01 0.03 0.69 0.00 0.54 0.57
-1.2: 1.36 0.00 0.01 0.03 0.86 0.00 0.68 0.68
-1.0: 1.32 0.00 0.01 0.02 0.86 0.00 0.64 0.68
-0.8: 0.94 0.00 0.00 0.02 0.62 0.00 0.47 0.47
-0.6: 0.33 0.00 0.00 0.01 0.22 0.00 0.16 0.17
-0.4: 0.02 0.00 0.00 0.01 0.01 0.00 0.02 0.00
-0.2: 0.21 0.00 0.00 0.11 0.05 0.00 0.21 0.00
0.0: 0.22 0.00 0.00 0.12 0.06 0.00 0.22 0.00
0.2: 0.01 0.00 0.00 0.01 0.00 0.00 0.01 0.00
0.4: 0.10 0.00 0.00 0.06 0.02 0.00 0.10 0.00
0.6: 0.40 0.00 0.00 0.25 0.08 0.00 0.40 0.00
0.8: 0.35 0.00 0.00 0.21 0.07 0.00 0.35 0.00
1.0: 0.07 0.00 0.00 0.04 0.01 0.00 0.07 0.00
1.2: 0.01 0.00 0.00 0.00 0.00 0.00 0.00 0.00
1.4: 0.19 0.00 0.00 0.14 0.02 0.00 0.00 0.19
1.6: 0.54 0.00 0.00 0.38 0.06 0.01 0.00 0.54
1.8: 0.24 0.00 0.00 0.15 0.04 0.00 0.07 0.16
2.0: 0.16 0.00 0.00 0.09 0.04 0.00 0.16 0.00
2.2: 0.19 0.00 0.00 0.11 0.04 0.00 0.16 0.03
2.4: 0.37 0.00 0.00 0.24 0.05 0.01 0.11 0.26
2.6: 0.46 0.00 0.00 0.30 0.07 0.01 0.23 0.24
2.8: 0.48 0.00 0.00 0.30 0.08 0.01 0.17 0.30
3.0: 0.39 0.00 0.00 0.24 0.07 0.01 0.01 0.38
3.2: 0.15 0.00 0.00 0.09 0.03 0.00 0.00 0.15
5.2: 0.05 0.00 0.01 0.00 0.00 0.00 0.02 0.02
5.4: 0.09 0.00 0.01 0.00 0.00 0.01 0.05 0.05
5.6: 0.15 0.00 0.02 0.00 0.01 0.01 0.08 0.07
5.8: 0.35 0.01 0.05 0.00 0.02 0.03 0.17 0.17
6.0: 0.23 0.01 0.03 0.00 0.02 0.02 0.12 0.11
6.2: 0.48 0.05 0.05 0.00 0.04 0.04 0.24 0.24
6.4: 0.63 0.06 0.07 0.00 0.06 0.06 0.32 0.31
6.6: 0.79 0.08 0.09 0.00 0.07 0.08 0.40 0.39
6.8: 0.63 0.05 0.07 0.00 0.06 0.06 0.31 0.31
7.0: 0.52 0.03 0.07 0.00 0.05 0.05 0.27 0.25
7.2: 0.62 0.04 0.07 0.00 0.06 0.06 0.32 0.30
7.4: 0.59 0.03 0.07 0.00 0.05 0.06 0.31 0.28
7.6: 0.59 0.02 0.07 0.00 0.05 0.07 0.31 0.28

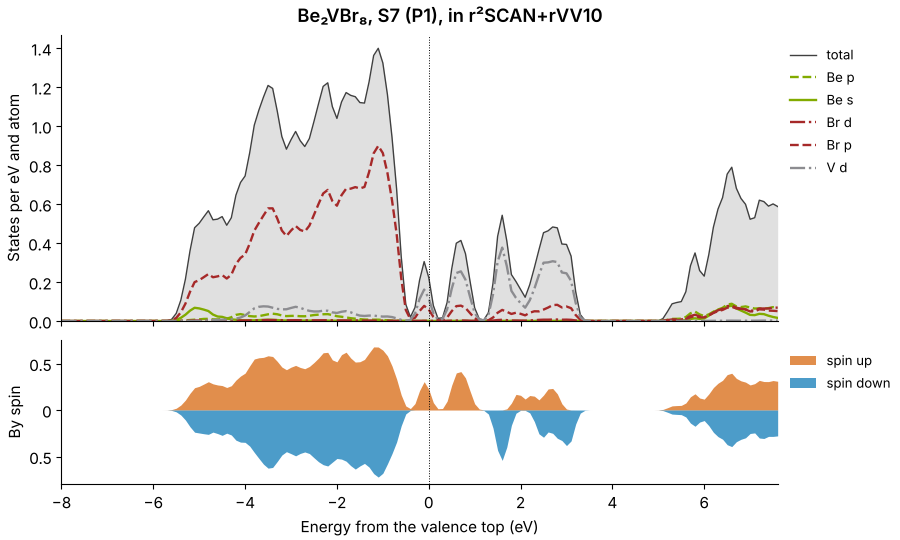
Density of states of S7, smeared by 0.1 eV. The gap on the k-mesh is 0.49 eV. The valence top has most weight on V d, and the conduction bottom on V d. No bands along a path were calculated for this cell of 44 atoms.

S75, an ordered state, has 22 atoms in the cell that was calculated.
Relaxed:
Pc; a 6.542, b 7.464, c 13.658, α 90.0, β 116.8, γ 90.0
Be 2a 0.346 0.371 0.935
Be 2a 0.653 0.629 0.065
V 2a 0.999 0.092 0.750
Br 2a 0.055 0.894 0.633
Br 2a 0.427 0.873 0.370
Br 2a 0.573 0.128 0.631
Br 2a 0.022 0.639 0.128
Br 2a 0.944 0.895 0.867
Br 2a 0.978 0.361 0.872
Br 2a 0.468 0.613 0.886
Br 2a 0.531 0.613 0.614
Be has 4 Br at 2.16–2.20 Å; V has 6 Br at 2.32–2.66 Å.
By those neighbours, the Be polyhedra share edges with one another and form isolated groups; no two V share an anion. All the bonds between cations and anions together form chains.
Volume 27.05 Å³/atom. Energy +4.3 meV/atom above DFT's lowest, where the learned potential had +4.1 above its own lowest of these.
On the final k-mesh, 4×3×2, the largest force is 0.013 eV/Å.
The gap is 0.46 eV, and direct to within 0.005 eV.
The valence top lies at Γ in the up spin, and is 55% V d and 44% Br p. Its inverse masses along x, y and z are 0.60, 0.05 and 1.02 per electron mass.
The conduction bottom lies at Z in the up spin, and is 84% V d and 15% Br p. Its inverse masses along x, y and z are 0.41, 0.02 and 0.57 per electron mass.
The net moment's size is 2.00 μB for the 22 atoms, with V 1.05 and Br -0.06 to 0.00 in the atoms' spheres.
The relaxation and the bands in r²SCAN+rVV10 took 7470 s on 16 CPU cores (Intel(R) Xeon(R) Processor @ 2.80GHz).

S8, an ordered state, has 22 atoms in the cell that was calculated.
Its relaxation, from the learned potential's structure, with the volume in Å³/atom, the pressure in GPa, the largest force in eV/Å and the energy in meV/atom above the last step's:
26.217 +0.81 0.173 +1.33
26.744 +0.52 0.171 +0.82
26.778 +0.01 0.020 0.00
Relaxed:
P1; a 6.266, b 7.575, c 12.654, α 99.1, β 96.5, γ 90.2
Be 0.363 0.544 0.435
Be 0.862 0.316 0.435
Be 0.235 0.848 0.563
Be 0.735 0.078 0.562
V 0.800 0.720 0.997
V 0.286 0.417 0.999
Br 0.962 0.946 0.124
Br 0.119 0.194 0.872
Br 0.620 0.895 0.879
Br 0.890 0.342 0.611
Br 0.208 0.782 0.386
Br 0.390 0.610 0.611
Br 0.462 0.238 0.115
Br 0.704 0.052 0.386
Br 0.604 0.429 0.891
Br 0.995 0.485 0.112
Br 0.090 0.654 0.883
Br 0.480 0.708 0.105
Br 0.424 0.093 0.627
Br 0.923 0.867 0.626
Br 0.174 0.299 0.371
Br 0.676 0.528 0.372
Be has 4 Br at 2.18–2.20 Å; V has 6 Br at 2.30–2.70 Å.
By those neighbours, the Be polyhedra share corners and edges with one another and form sheets; the V polyhedra share edges with one another and form chains. All the bonds between cations and anions together form chains and sheets.

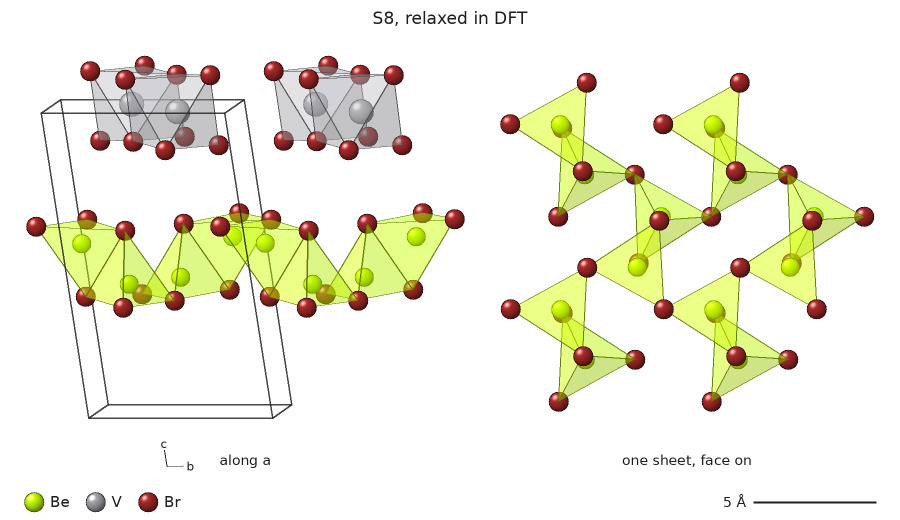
S8, relaxed in DFT, seen along a (left) and as one sheet, face on (right), with its conventional cell outlined. Polyhedra are drawn round Be and V.

Volume 26.78 Å³/atom. Energy +0.9 meV/atom above DFT's lowest, where the learned potential had +0.9 above its own lowest of these.
On the final k-mesh, 4×3×2, the largest force is 0.033 eV/Å.
The gap is 0.50 eV, and the smallest direct one 0.51 eV.
The valence top lies at 0.5 of the way from Y to Γ in the up spin, and is 66% V d and 33% Br p. Its inverse masses along x, y and z are 0.26, 0.14 and 0.01 per electron mass.
The conduction bottom lies at X in the up spin, and is 77% V d and 22% Br p. Its inverse masses along x, y and z are 0.47, 0.19 and 0.06 per electron mass.
The net moment's size is 2.00 μB for the 22 atoms, with V 1.10 and Br -0.10 to 0.00 in the atoms' spheres.
The relaxation and the bands in r²SCAN+rVV10 took 1736 s on 16 CPU cores (AMD EPYC).
The bands nearest the valence top, in eV from it, for the up spin:
Γ: -1.03 -0.96 -0.87 -0.77 -0.70 -0.66 -0.03 -0.03 0.54 0.61 0.76 0.79 1.98 2.34 2.55 2.79
X: -1.17 -1.14 -1.11 -0.98 -0.90 -0.70 -0.11 -0.11 0.49 0.68 0.69 0.91 1.91 2.22 2.53 2.77
Y: -1.12 -1.06 -1.01 -0.82 -0.75 -0.61 -0.09 -0.07 0.55 0.57 0.78 0.79 1.92 2.29 2.57 2.79
Z: -1.04 -1.00 -0.87 -0.84 -0.71 -0.68 -0.04 -0.03 0.54 0.62 0.78 0.79 1.98 2.34 2.55 2.80
R_2: -1.14 -1.03 -0.93 -0.87 -0.82 -0.76 -0.15 -0.11 0.55 0.67 0.77 0.78 1.91 2.16 2.63 2.71
T_2: -1.10 -1.03 -1.01 -0.78 -0.71 -0.59 -0.09 -0.06 0.55 0.58 0.77 0.79 1.93 2.29 2.56 2.79
U_2: -1.19 -1.17 -1.04 -0.97 -0.95 -0.72 -0.11 -0.11 0.50 0.69 0.69 0.92 1.90 2.22 2.52 2.76
V_2: -1.09 -1.08 -0.93 -0.88 -0.81 -0.80 -0.15 -0.11 0.55 0.68 0.78 0.79 1.93 2.16 2.62 2.70
0.5 of the way from Γ to X: -1.11 -1.07 -0.97 -0.85 -0.81 -0.68 -0.07 -0.07 0.52 0.66 0.69 0.88 1.95 2.28 2.54 2.78
0.5 of the way from Y to Γ: -1.11 -1.08 -0.94 -0.79 -0.74 -0.65 -0.10 0.00 0.51 0.60 0.76 0.83 1.95 2.31 2.57 2.76
0.5 of the way from Γ to Z: -1.04 -1.00 -0.87 -0.81 -0.71 -0.67 -0.04 -0.03 0.54 0.61 0.77 0.79 1.98 2.34 2.55 2.80
0.5 of the way from R_2 to Γ: -1.07 -1.02 -0.90 -0.82 -0.77 -0.74 -0.15 -0.01 0.53 0.61 0.72 0.86 1.93 2.25 2.59 2.75
0.5 of the way from Γ to T_2: -1.11 -1.08 -0.95 -0.78 -0.73 -0.63 -0.10 0.00 0.51 0.60 0.76 0.83 1.96 2.31 2.56 2.76
0.5 of the way from U_2 to Γ: -1.13 -1.02 -0.96 -0.88 -0.82 -0.69 -0.08 -0.07 0.53 0.66 0.69 0.88 1.95 2.28 2.54 2.78
0.5 of the way from Γ to V_2: -1.08 -1.01 -0.99 -0.84 -0.79 -0.68 -0.14 -0.01 0.55 0.64 0.72 0.85 1.94 2.26 2.56 2.76
The bands nearest the valence top, in eV from it, for the down spin:
Γ: -1.05 -1.03 -1.00 -0.88 -0.85 -0.76 -0.72 -0.68 1.52 1.58 1.59 1.68 2.44 2.47 2.74 3.01
X: -1.24 -1.20 -1.17 -1.14 -1.06 -0.90 -0.87 -0.69 1.45 1.52 1.66 1.78 2.48 2.51 2.76 2.90
Y: -1.19 -1.15 -1.12 -1.06 -1.03 -0.83 -0.78 -0.64 1.54 1.56 1.63 1.65 2.33 2.58 2.70 2.83
Z: -1.12 -1.07 -1.00 -0.95 -0.87 -0.77 -0.73 -0.69 1.51 1.58 1.60 1.70 2.44 2.46 2.73 3.01
R_2: -1.21 -1.18 -1.15 -1.06 -0.99 -0.85 -0.77 -0.72 1.53 1.56 1.64 1.69 2.42 2.58 2.69 2.81
T_2: -1.19 -1.12 -1.11 -1.04 -1.01 -0.81 -0.75 -0.64 1.54 1.56 1.62 1.64 2.33 2.59 2.70 2.82
U_2: -1.28 -1.20 -1.19 -1.18 -1.08 -0.95 -0.85 -0.71 1.46 1.52 1.66 1.78 2.48 2.51 2.75 2.90
V_2: -1.22 -1.19 -1.15 -1.06 -0.97 -0.90 -0.77 -0.74 1.53 1.57 1.64 1.69 2.42 2.58 2.70 2.81
0.5 of the way from Γ to X: -1.22 -1.12 -1.05 -1.00 -0.94 -0.86 -0.81 -0.67 1.47 1.55 1.63 1.74 2.47 2.49 2.75 2.95
0.5 of the way from Y to Γ: -1.18 -1.12 -1.10 -1.03 -0.97 -0.84 -0.76 -0.69 1.51 1.56 1.65 1.68 2.40 2.51 2.76 2.89
0.5 of the way from Γ to Z: -1.07 -1.04 -1.01 -0.94 -0.87 -0.76 -0.73 -0.68 1.52 1.58 1.60 1.69 2.44 2.47 2.74 3.01
0.5 of the way from R_2 to Γ: -1.26 -1.11 -1.05 -1.02 -0.90 -0.84 -0.81 -0.72 1.49 1.56 1.65 1.72 2.42 2.52 2.74 2.89
0.5 of the way from Γ to T_2: -1.17 -1.14 -1.10 -1.02 -0.98 -0.83 -0.76 -0.68 1.51 1.56 1.65 1.68 2.40 2.51 2.76 2.88
0.5 of the way from U_2 to Γ: -1.22 -1.14 -1.06 -1.00 -0.94 -0.88 -0.81 -0.68 1.47 1.55 1.63 1.75 2.47 2.48 2.75 2.96
0.5 of the way from Γ to V_2: -1.28 -1.12 -1.09 -1.02 -1.00 -0.88 -0.77 -0.68 1.49 1.60 1.63 1.71 2.40 2.51 2.78 2.87
The density of states per eV and atom, smeared by 0.1 eV, against the energy in eV from the valence top. An orbital's share counts only what lies in the atoms' spheres. Energies with no states are left out. Columns: total, Be s, Be p, V d, Br p, Br d, up, down.
-5.6: 0.01 0.00 0.00 0.00 0.00 0.00 0.01 0.01
-5.4: 0.12 0.02 0.00 0.00 0.05 0.00 0.06 0.06
-5.2: 0.38 0.06 0.01 0.00 0.16 0.00 0.19 0.19
-5.0: 0.51 0.06 0.01 0.00 0.21 0.00 0.26 0.25
-4.8: 0.55 0.05 0.01 0.00 0.23 0.00 0.30 0.25
-4.6: 0.51 0.02 0.01 0.01 0.23 0.00 0.26 0.25
-4.4: 0.49 0.01 0.01 0.01 0.22 0.00 0.24 0.25
-4.2: 0.66 0.01 0.03 0.01 0.30 0.00 0.33 0.33
-4.0: 0.75 0.00 0.03 0.03 0.34 0.00 0.40 0.35
-3.8: 0.98 0.00 0.02 0.06 0.45 0.00 0.53 0.44
-3.6: 1.10 0.01 0.03 0.07 0.52 0.00 0.54 0.56
-3.4: 1.24 0.01 0.04 0.07 0.60 0.01 0.60 0.63
-3.2: 0.97 0.00 0.03 0.06 0.48 0.00 0.47 0.50
-3.0: 0.92 0.00 0.02 0.07 0.46 0.00 0.45 0.47
-2.8: 0.92 0.00 0.02 0.07 0.46 0.00 0.46 0.46
-2.6: 1.00 0.00 0.03 0.05 0.52 0.00 0.49 0.50
-2.4: 1.11 0.00 0.03 0.05 0.60 0.00 0.56 0.55
-2.2: 1.22 0.00 0.03 0.05 0.67 0.00 0.62 0.60
-2.0: 1.03 0.00 0.02 0.04 0.58 0.00 0.51 0.52
-1.8: 1.18 0.00 0.02 0.05 0.68 0.00 0.62 0.56
-1.6: 1.13 0.00 0.01 0.03 0.68 0.00 0.51 0.62
-1.4: 1.13 0.00 0.01 0.03 0.70 0.00 0.55 0.58
-1.2: 1.37 0.00 0.01 0.03 0.87 0.00 0.69 0.69
-1.0: 1.26 0.00 0.01 0.02 0.82 0.00 0.61 0.65
-0.8: 0.95 0.00 0.00 0.02 0.63 0.00 0.48 0.48
-0.6: 0.32 0.00 0.00 0.01 0.22 0.00 0.16 0.16
-0.4: 0.01 0.00 0.00 0.00 0.01 0.00 0.01 0.00
-0.2: 0.19 0.00 0.00 0.10 0.05 0.00 0.19 0.00
0.0: 0.25 0.00 0.00 0.13 0.06 0.00 0.25 0.00
0.2: 0.02 0.00 0.00 0.01 0.00 0.00 0.02 0.00
0.4: 0.09 0.00 0.00 0.05 0.02 0.00 0.09 0.00
0.6: 0.40 0.00 0.00 0.24 0.08 0.00 0.40 0.00
0.8: 0.36 0.00 0.00 0.22 0.07 0.00 0.36 0.00
1.0: 0.07 0.00 0.00 0.04 0.01 0.00 0.07 0.00
1.4: 0.17 0.00 0.00 0.12 0.02 0.00 0.00 0.17
1.6: 0.55 0.00 0.00 0.38 0.06 0.01 0.00 0.55
1.8: 0.26 0.00 0.00 0.17 0.04 0.00 0.08 0.19
2.0: 0.16 0.00 0.00 0.09 0.04 0.00 0.16 0.00
2.2: 0.18 0.00 0.00 0.10 0.04 0.00 0.15 0.02
2.4: 0.37 0.00 0.00 0.24 0.05 0.01 0.11 0.25
2.6: 0.47 0.00 0.00 0.30 0.07 0.01 0.22 0.25
2.8: 0.48 0.00 0.00 0.30 0.08 0.01 0.18 0.30
3.0: 0.38 0.00 0.00 0.24 0.07 0.01 0.01 0.37
3.2: 0.17 0.00 0.00 0.10 0.03 0.00 0.00 0.17
5.2: 0.06 0.00 0.01 0.00 0.00 0.01 0.03 0.03
5.4: 0.09 0.00 0.01 0.00 0.00 0.01 0.05 0.05
5.6: 0.18 0.01 0.02 0.00 0.01 0.02 0.09 0.09
5.8: 0.34 0.01 0.05 0.00 0.02 0.03 0.17 0.17
6.0: 0.23 0.01 0.03 0.00 0.02 0.02 0.12 0.11
6.2: 0.48 0.05 0.05 0.00 0.04 0.04 0.24 0.24
6.4: 0.64 0.06 0.07 0.00 0.06 0.06 0.32 0.32
6.6: 0.78 0.08 0.09 0.00 0.07 0.08 0.39 0.39
6.8: 0.64 0.05 0.07 0.00 0.06 0.06 0.32 0.32
7.0: 0.51 0.03 0.07 0.00 0.05 0.05 0.27 0.25
7.2: 0.59 0.04 0.06 0.00 0.06 0.06 0.30 0.29
7.4: 0.55 0.02 0.06 0.00 0.05 0.06 0.29 0.26
7.6: 0.61 0.02 0.07 0.00 0.05 0.07 0.32 0.29

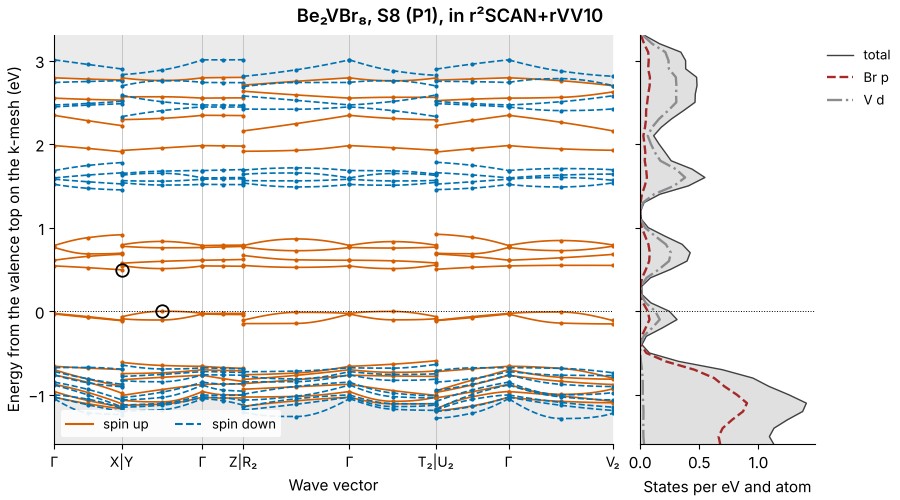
Bands and density of states of S8, in its cell of 22 atoms. The gap is 0.50 eV and indirect. The valence top lies between Y and Γ with most weight on V d, and the conduction bottom at X with most on V d. Dots are calculated levels and lines join them in order of energy; only 16 bands round the valence top were kept for each spin, and any others lie in the grey areas. Rings mark the band edges.
